# The electronic structure of TaVCu18As3PO24, state by state (part 2 of 2)

The nominal charges in TaVCu18As3PO24 are Ta +5, V +5, Cu +1, As +5, P +5 and O -2. A search with a learned interatomic potential found its low states, of which a few were chosen to stand for the rest. The states were relaxed in DFT (VASP 6.6.1, r²SCAN+rVV10, PAW, a cutoff of 600 eV, no spin-orbit coupling and no U), keeping their symmetry. They were picked by the potential's energies, as the lowest states of the close polymorphs and of some unlike ones, with samples of the orderings, so some low states are left out. The relaxations used a coarser k-mesh than the final energies and bands. A structure is given by its space group, its conventional cell in Å and degrees, and one atom of each site, with its Wyckoff position and fractional coordinates. Wave vectors and meshes refer to the primitive cell that was calculated, which isn't always the one printed. An atom's neighbours are those within 1.2 times the distance of its nearest, with each distance scaled by the two atoms' covalent radii, and any within the sum of those radii.

F2-3, an ordering of polymorph F2, has 48 atoms in the cell that was calculated.
Its relaxation, from the learned potential's structure, with the volume in Å³/atom, the pressure in GPa, the largest force in eV/Å and the energy in meV/atom above the last step's:
12.600 -0.87 0.754 +23.75
12.390 -0.31 0.766 +20.19
12.178 -0.27 0.633 +15.03
11.968 -0.01 0.514 +11.59
11.756 +0.06 0.342 +8.49
11.560 +0.45 0.297 +6.96
11.364 +0.94 0.245 +6.13
11.265 +0.80 1.964 +10.78
11.375 -0.10 0.499 +7.34
11.515 -1.35 0.578 +6.75
11.467 -1.13 0.643 +5.46
11.442 -1.56 0.947 +4.75
11.378 -0.51 1.104 +7.34
11.391 +0.06 1.024 +4.92
11.390 +0.61 0.697 +5.18
11.445 -0.04 0.530 +3.08
11.432 -0.63 0.352 +1.86
11.388 -0.14 1.618 +5.63
11.463 -0.15 0.537 +3.35
11.425 +0.03 0.466 +2.25
11.413 +0.28 0.667 +3.48
11.430 +0.25 0.953 +4.34
11.441 +0.30 0.954 +3.82
11.454 +0.27 0.923 +3.92
11.460 +0.27 0.662 +4.34
11.432 -0.70 0.354 +1.73
11.424 -0.05 0.330 +0.46
11.426 +0.17 0.176 +0.23
11.431 +0.01 0.059 +0.06
11.433 +0.01 0.094 +0.08
11.436 -0.10 0.024 0.00
Relaxed:
P1; a 8.231, b 8.234, c 9.574, α 104.7, β 104.6, γ 109.7
Ta 0.181 0.820 0.500
V 0.842 0.159 0.501
Cu 0.287 0.246 0.164
Cu 0.590 0.952 0.656
Cu 0.716 0.752 0.343
Cu 0.410 0.041 0.831
Cu 0.326 0.662 0.245
Cu 0.998 0.005 0.750
Cu 0.626 0.926 0.170
Cu 0.924 0.618 0.668
Cu 0.048 0.411 0.344
Cu 0.754 0.713 0.837
Cu 0.655 0.326 0.248
Cu 0.338 0.674 0.755
Cu 0.960 0.591 0.169
Cu 0.248 0.285 0.658
Cu 0.383 0.076 0.333
Cu 0.075 0.376 0.831
Cu 0.994 0.003 0.251
Cu 0.675 0.345 0.753
As 0.493 0.508 0.001
As 0.510 0.490 0.501
As 0.825 0.175 0.000
P 0.162 0.840 0.000
O 0.721 0.561 0.482
O 0.779 0.950 0.529
O 0.280 0.436 0.015
O 0.227 0.033 0.989
O 0.648 0.520 0.165
O 0.350 0.473 0.336
O 0.480 0.352 0.836
O 0.527 0.651 0.665
O 0.051 0.222 0.473
O 0.110 0.598 0.535
O 0.613 0.103 0.015
O 0.567 0.721 0.987
O 0.986 0.192 0.163
O 0.672 0.143 0.335
O 0.809 0.014 0.838
O 0.858 0.329 0.667
O 0.403 0.889 0.465
O 0.440 0.279 0.520
O 0.968 0.774 0.012
O 0.898 0.387 0.986
O 0.303 0.848 0.148
O 0.000 0.811 0.328
O 0.153 0.698 0.853
O 0.190 0.001 0.673
Ta has 4 O at 1.87–1.89 Å; V has 4 O at 1.73–1.78 Å; Cu has 2 to 4 O at 1.89–2.37 Å (uncounted ones from 2.27); As has 4 O at 1.70–1.72 Å; P has 4 O at 1.54–1.56 Å.
By those neighbours, no two Ta share an anion; no two V share an anion; the Cu polyhedra share corners and edges with one another and form sheets; no two As share an anion; no two P share an anion. All the bonds between cations and anions together form a three-dimensional network.

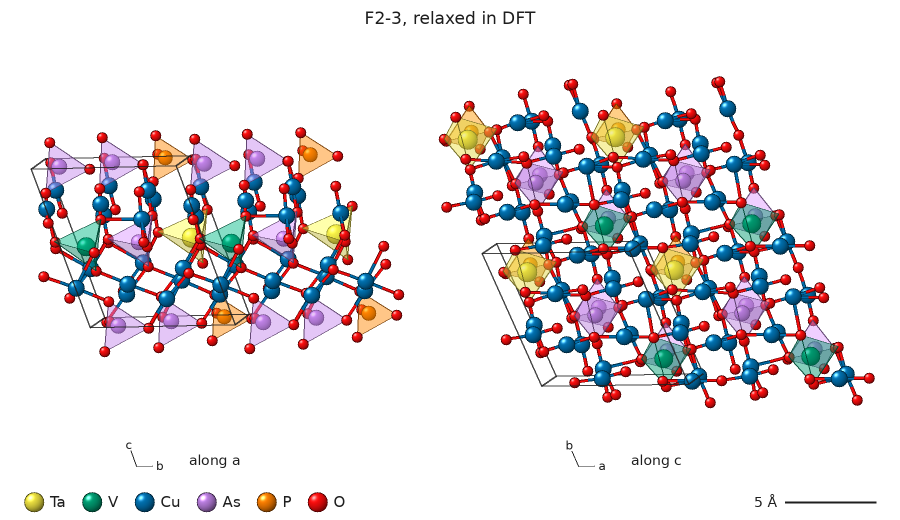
F2-3, relaxed in DFT, seen along a (left) and along c (right), with its conventional cell outlined. Polyhedra are drawn round Ta, V, As and P.

Volume 11.44 Å³/atom. Energy +2.0 meV/atom above DFT's lowest, where the learned potential had +0.7 above its own lowest of these.
On the final k-mesh, 3×3×3, the largest force is 0.024 eV/Å.
The gap is 0.60 eV, and direct.
The valence top lies at k = (0.000, 0.000, 0.000) in the calculated cell's axes, and is 78% Cu d and 18% O p. Its inverse masses along x, y and z are 0.24, 0.26 and 0.49 per electron mass.
The conduction bottom lies at k = (0.000, 0.000, 0.000) in the calculated cell's axes, and is 57% Cu d, 15% O p, 12% O s, 8% Cu s and 5% As s. Its inverse masses along x, y and z are 0.49, 0.51 and 1.23 per electron mass.
The relaxation and the bands in r²SCAN+rVV10 took 20421 s on 16 CPU cores (AMD EPYC).
In our DFT code, on that code's own k-mesh, r²SCAN without rVV10 gives a gap of 0.62 eV and the hybrid with 13.7% exact exchange 1.66 eV. That share is 1/ε∞, with ε∞ = 7.33 from r²SCAN's linear response for S39, since this one's own ε∞ wasn't calculated. Adding the shift gives 1.63 eV.
The density of states per eV and atom, smeared by 0.1 eV, against the energy in eV from the valence top. An orbital's share counts only what lies in the atoms' spheres. Energies with no states are left out. Columns: total, O p, V d, Cu s, Cu d, As p, Ta d.
-8.0: 0.44 0.22 0.00 0.01 0.02 0.07 0.00
-7.8: 0.44 0.23 0.00 0.01 0.02 0.08 0.00
-7.6: 0.17 0.09 0.00 0.01 0.01 0.01 0.01
-7.4: 0.34 0.17 0.01 0.03 0.02 0.01 0.02
-7.2: 0.45 0.23 0.01 0.03 0.03 0.01 0.02
-7.0: 0.53 0.27 0.02 0.03 0.04 0.01 0.01
-6.8: 0.61 0.32 0.02 0.03 0.04 0.01 0.02
-6.6: 0.56 0.30 0.01 0.02 0.04 0.01 0.02
-6.4: 0.65 0.36 0.01 0.02 0.05 0.01 0.01
-6.2: 0.67 0.38 0.01 0.02 0.06 0.01 0.01
-6.0: 0.74 0.42 0.02 0.01 0.07 0.01 0.01
-5.8: 0.73 0.42 0.02 0.01 0.07 0.00 0.01
-5.6: 0.83 0.49 0.01 0.01 0.09 0.00 0.01
-5.4: 0.85 0.51 0.01 0.01 0.10 0.00 0.01
-5.2: 0.95 0.57 0.01 0.01 0.11 0.00 0.01
-5.0: 0.87 0.53 0.00 0.01 0.10 0.00 0.01
-4.8: 0.78 0.48 0.00 0.01 0.09 0.00 0.00
-4.6: 0.78 0.49 0.00 0.01 0.09 0.00 0.00
-4.4: 0.69 0.44 0.00 0.01 0.08 0.00 0.00
-4.2: 0.32 0.21 0.00 0.00 0.04 0.00 0.00
-4.0: 0.16 0.10 0.00 0.00 0.02 0.00 0.00
-3.8: 0.01 0.01 0.00 0.00 0.00 0.00 0.00
-3.2: 0.02 0.00 0.00 0.00 0.01 0.00 0.00
-3.0: 0.20 0.01 0.00 0.01 0.12 0.00 0.00
-2.8: 0.62 0.03 0.00 0.03 0.43 0.00 0.00
-2.6: 0.54 0.02 0.00 0.02 0.40 0.00 0.00
-2.4: 0.82 0.02 0.00 0.02 0.68 0.00 0.00
-2.2: 1.37 0.04 0.00 0.01 1.19 0.00 0.00
-2.0: 1.52 0.05 0.00 0.01 1.33 0.00 0.00
-1.8: 2.01 0.06 0.00 0.01 1.80 0.00 0.00
-1.6: 2.83 0.07 0.01 0.01 2.58 0.00 0.00
-1.4: 2.79 0.09 0.01 0.01 2.54 0.00 0.00
-1.2: 1.89 0.10 0.01 0.01 1.67 0.00 0.00
-1.0: 0.80 0.06 0.01 0.01 0.68 0.00 0.00
-0.8: 0.83 0.06 0.01 0.01 0.69 0.00 0.00
-0.6: 0.72 0.06 0.01 0.01 0.58 0.00 0.00
-0.4: 0.78 0.08 0.01 0.02 0.60 0.00 0.00
-0.2: 0.72 0.10 0.00 0.02 0.55 0.00 0.00
0.0: 0.28 0.04 0.00 0.01 0.21 0.00 0.00
0.2: 0.01 0.00 0.00 0.00 0.01 0.00 0.00
0.6: 0.01 0.00 0.00 0.00 0.01 0.00 0.00
0.8: 0.09 0.01 0.01 0.01 0.03 0.00 0.00
1.0: 0.17 0.02 0.06 0.01 0.03 0.00 0.00
1.2: 0.23 0.03 0.09 0.01 0.04 0.00 0.00
1.4: 0.20 0.03 0.07 0.01 0.03 0.00 0.00
1.6: 0.18 0.03 0.02 0.01 0.04 0.00 0.00
1.8: 0.13 0.03 0.01 0.01 0.03 0.00 0.00
2.0: 0.18 0.03 0.02 0.01 0.04 0.00 0.00
2.2: 0.25 0.05 0.04 0.02 0.05 0.00 0.01
2.4: 0.24 0.05 0.05 0.01 0.04 0.00 0.01
2.6: 0.35 0.07 0.06 0.02 0.04 0.00 0.02
2.8: 0.44 0.09 0.08 0.02 0.05 0.00 0.05
3.0: 0.43 0.08 0.04 0.02 0.04 0.00 0.08
3.2: 0.34 0.07 0.02 0.02 0.04 0.00 0.05
3.4: 0.26 0.06 0.01 0.02 0.03 0.00 0.02
3.6: 0.23 0.05 0.01 0.02 0.03 0.00 0.02
3.8: 0.25 0.05 0.01 0.02 0.03 0.00 0.01
4.0: 0.31 0.06 0.01 0.02 0.03 0.00 0.02
4.2: 0.22 0.05 0.00 0.02 0.02 0.00 0.01
4.4: 0.11 0.02 0.00 0.01 0.01 0.00 0.01
4.6: 0.22 0.04 0.00 0.01 0.02 0.01 0.03
4.8: 0.26 0.04 0.00 0.02 0.02 0.01 0.02
5.0: 0.24 0.04 0.00 0.03 0.01 0.02 0.02
5.2: 0.28 0.04 0.00 0.04 0.01 0.02 0.02
5.4: 0.23 0.03 0.00 0.03 0.01 0.02 0.02
5.6: 0.21 0.04 0.00 0.02 0.01 0.02 0.01
5.8: 0.31 0.05 0.00 0.03 0.01 0.03 0.02
6.0: 0.27 0.05 0.00 0.02 0.01 0.02 0.01
6.2: 0.31 0.05 0.00 0.03 0.01 0.03 0.01
6.4: 0.26 0.04 0.00 0.03 0.01 0.03 0.01
6.6: 0.26 0.04 0.00 0.03 0.01 0.03 0.00
6.8: 0.28 0.05 0.00 0.03 0.01 0.03 0.00
7.0: 0.27 0.05 0.00 0.03 0.01 0.03 0.00
7.2: 0.32 0.05 0.00 0.04 0.01 0.03 0.00
7.4: 0.33 0.05 0.00 0.04 0.01 0.02 0.00
7.6: 0.35 0.06 0.00 0.04 0.02 0.02 0.00
7.8: 0.40 0.07 0.00 0.06 0.02 0.02 0.00
8.0: 0.39 0.07 0.00 0.06 0.02 0.02 0.00
8.2: 0.37 0.07 0.00 0.05 0.02 0.02 0.00

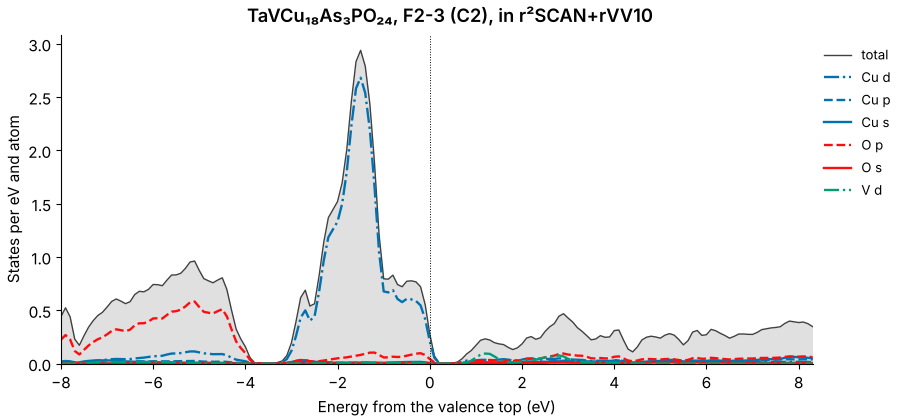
Density of states of F2-3, smeared by 0.1 eV. The gap on the k-mesh is 0.60 eV. The valence top has most weight on Cu d, and the conduction bottom on Cu d. No bands along a path were calculated for this cell of 48 atoms.

F3-1, one ordering of polymorph F3, has 48 atoms in the cell that was calculated.
Relaxed:
P1; a 6.227, b 10.339, c 10.757, α 62.3, β 83.9, γ 77.0
Ta 0.806 0.051 0.705
V 0.078 0.978 0.997
Cu 0.088 0.950 0.451
Cu 0.358 0.969 0.648
Cu 0.840 0.027 0.243
Cu 0.150 0.678 0.341
Cu 0.634 0.944 0.471
Cu 0.578 0.313 0.411
Cu 0.241 0.734 0.880
Cu 0.684 0.707 0.947
Cu 0.067 0.620 0.126
Cu 0.512 0.590 0.198
Cu 0.201 0.408 0.556
Cu 0.566 0.965 0.005
Cu 0.945 0.294 0.810
Cu 0.543 0.258 0.864
Cu 0.623 0.419 0.612
Cu 0.553 0.691 0.708
Cu 0.235 0.076 0.205
Cu 0.179 0.349 0.012
As 0.069 0.635 0.681
As 0.678 0.352 0.078
As 0.077 0.291 0.360
P 0.642 0.712 0.376
O 0.283 0.025 0.060
O 0.834 0.990 0.082
O 0.085 0.750 0.506
O 0.206 0.129 0.353
O 0.720 0.223 0.247
O 0.591 0.879 0.343
O 0.623 0.029 0.587
O 0.072 0.954 0.658
O 0.284 0.625 0.775
O 0.837 0.685 0.757
O 0.007 0.428 0.197
O 0.171 0.795 0.018
O 0.735 0.899 0.876
O 0.567 0.529 0.057
O 0.454 0.691 0.305
O 0.860 0.666 0.315
O 0.271 0.336 0.426
O 0.871 0.261 0.481
O 0.019 0.101 0.817
O 0.107 0.459 0.699
O 0.631 0.618 0.537
O 0.597 0.223 0.710
O 0.484 0.304 0.014
O 0.894 0.360 0.967
Ta has 5 O at 1.87–2.17 Å; V has 4 O at 1.70–1.77 Å; Cu has 2 or 3 O at 1.81–2.25 Å (uncounted ones from 2.24); As has 4 O at 1.68–1.72 Å; P has 4 O at 1.53–1.56 Å; Cu–Cu contacts of 2.50 Å.
By those neighbours, no two Ta share an anion; no two V share an anion; the Cu polyhedra share corners with one another and form isolated groups; no two As share an anion; no two P share an anion. All the bonds between cations and anions together form a three-dimensional network.
Volume 12.44 Å³/atom. Energy +15.8 meV/atom above DFT's lowest, where the learned potential had +0.4 above its own lowest of these.
On the final k-mesh, 4×3×3, the largest force is 0.033 eV/Å.
The gap is 0.92 eV, and the smallest direct one 1.12 eV.
The valence top lies at k = (0.500, 0.333, 0.000) in the calculated cell's axes, and is 78% Cu d, 15% O p and 4% Cu s. Its inverse masses along x, y and z are 0.43, 0.08 and 0.30 per electron mass.
The conduction bottom lies at k = (0.000, 0.000, 0.000) in the calculated cell's axes, and is 48% Cu d, 13% O p, 13% O s, 10% Cu s and 6% As s. Its inverse masses along x, y and z are 1.19, 0.79 and 0.69 per electron mass.
The relaxation and the bands in r²SCAN+rVV10 took 7945 s on 16 CPU cores (AMD EPYC), not counting earlier runs of it.
In our DFT code, on that code's own k-mesh, r²SCAN without rVV10 gives a gap of 1.00 eV and the hybrid with 13.7% exact exchange 2.10 eV. That share is 1/ε∞, with ε∞ = 7.33 from r²SCAN's linear response for S39, since this one's own ε∞ wasn't calculated. Adding the shift gives 2.02 eV.

F3-18, an ordering of polymorph F3, has 48 atoms in the cell that was calculated.
Relaxed:
P1; a 6.279, b 9.714, c 11.106, α 107.2, β 102.0, γ 103.7
Ta 0.554 0.298 0.401
V 0.632 0.707 0.342
Cu 0.045 0.058 0.458
Cu 0.799 0.026 0.695
Cu 0.216 0.924 0.272
Cu 0.081 0.362 0.338
Cu 0.480 0.031 0.514
Cu 0.096 0.643 0.375
Cu 0.095 0.279 0.875
Cu 0.526 0.275 0.934
Cu 0.348 0.391 0.118
Cu 0.775 0.377 0.170
Cu 0.412 0.632 0.552
Cu 0.449 0.969 0.036
Cu 0.681 0.722 0.787
Cu 0.146 0.722 0.844
Cu 0.883 0.632 0.611
Cu 0.782 0.294 0.693
Cu 0.768 0.958 0.224
Cu 0.445 0.696 0.031
As 0.975 0.037 0.008
As 0.330 0.373 0.673
As 0.911 0.622 0.045
P 0.267 0.967 0.723
O 0.777 0.042 0.094
O 0.179 0.980 0.087
O 0.247 0.264 0.507
O 0.772 0.896 0.364
O 0.033 0.721 0.209
O 0.478 0.087 0.371
O 0.463 0.972 0.658
O 0.082 0.017 0.649
O 0.108 0.350 0.737
O 0.535 0.326 0.761
O 0.512 0.598 0.176
O 0.071 0.222 0.019
O 0.364 0.062 0.872
O 0.814 0.436 0.029
O 0.770 0.308 0.308
O 0.357 0.371 0.307
O 0.418 0.712 0.421
O 0.823 0.636 0.418
O 0.846 0.932 0.846
O 0.396 0.561 0.690
O 0.721 0.427 0.573
O 0.168 0.798 0.709
O 0.113 0.622 0.962
O 0.713 0.688 0.973
Ta has 4 O at 1.86–1.89 Å; V has 4 O at 1.72–1.75 Å; Cu has 2 or 3 O at 1.82–2.19 Å (uncounted ones from 2.25); As has 4 O at 1.68–1.72 Å; P has 4 O at 1.54–1.55 Å; Cu–Cu contacts of 2.46 Å.
By those neighbours, no two Ta share an anion; no two V share an anion; the Cu polyhedra share corners with one another and form isolated groups; no two As share an anion; no two P share an anion. All the bonds between cations and anions together form a three-dimensional network.
Volume 12.50 Å³/atom. Energy +15.3 meV/atom above DFT's lowest, where the learned potential had +2.3 above its own lowest of these.
On the final k-mesh, 4×3×3, the largest force is 0.043 eV/Å.
The gap is 0.81 eV, and the smallest direct one 1.03 eV.
The valence top lies at k = (0.500, 0.000, 0.000) in the calculated cell's axes, and is 75% Cu d and 19% O p. Its inverse masses along x, y and z are 0.34, 0.33 and 0.38 per electron mass.
The conduction bottom lies at k = (0.000, 0.000, 0.000) in the calculated cell's axes, and is 55% Cu d, 14% O s, 12% O p, 10% Cu s and 5% As s. Its inverse masses along x, y and z are 1.48, 1.10 and 0.47 per electron mass.
The relaxation and the bands in r²SCAN+rVV10 took 6523 s on 16 CPU cores (AMD EPYC), not counting earlier runs of it.
In our DFT code, on that code's own k-mesh, r²SCAN without rVV10 gives a gap of 0.90 eV and the hybrid with 13.7% exact exchange 2.03 eV. That share is 1/ε∞, with ε∞ = 7.33 from r²SCAN's linear response for S39, since this one's own ε∞ wasn't calculated. Adding the shift gives 1.94 eV.

F3-35, an ordering of polymorph F3, has 48 atoms in the cell that was calculated.
Relaxed:
P1; a 6.273, b 9.764, c 11.131, α 106.9, β 102.0, γ 104.2
Ta 0.016 0.038 0.992
V 0.236 0.966 0.725
Cu 0.033 0.052 0.460
Cu 0.774 0.034 0.689
Cu 0.225 0.950 0.273
Cu 0.115 0.356 0.357
Cu 0.471 0.056 0.515
Cu 0.111 0.627 0.360
Cu 0.080 0.308 0.890
Cu 0.516 0.281 0.946
Cu 0.349 0.411 0.129
Cu 0.799 0.381 0.181
Cu 0.416 0.613 0.545
Cu 0.481 0.968 0.052
Cu 0.691 0.710 0.779
Cu 0.132 0.701 0.836
Cu 0.882 0.602 0.600
Cu 0.761 0.307 0.699
Cu 0.789 0.955 0.222
Cu 0.450 0.688 0.019
As 0.297 0.368 0.673
As 0.923 0.629 0.054
As 0.651 0.711 0.347
P 0.589 0.293 0.385
O 0.794 0.021 0.083
O 0.203 0.955 0.082
O 0.183 0.263 0.511
O 0.744 0.896 0.362
O 0.054 0.736 0.216
O 0.499 0.126 0.376
O 0.459 0.991 0.655
O 0.038 0.024 0.640
O 0.088 0.372 0.749
O 0.499 0.317 0.758
O 0.535 0.611 0.184
O 0.083 0.249 0.033
O 0.315 0.079 0.895
O 0.808 0.444 0.040
O 0.776 0.298 0.311
O 0.397 0.340 0.315
O 0.443 0.709 0.426
O 0.853 0.652 0.423
O 0.841 0.917 0.820
O 0.399 0.553 0.687
O 0.700 0.393 0.531
O 0.141 0.774 0.702
O 0.120 0.618 0.968
O 0.724 0.687 0.972
Ta has 4 O at 1.85–1.89 Å; V has 4 O at 1.71–1.78 Å; Cu has 2 or 3 O at 1.83–2.26 Å (uncounted ones from 2.34); As has 4 O at 1.69–1.72 Å; P has 4 O at 1.53–1.56 Å; Cu–Cu contacts of 2.46 Å.
By those neighbours, no two Ta share an anion; no two V share an anion; the Cu polyhedra share corners with one another and form chains; no two As share an anion; no two P share an anion. All the bonds between cations and anions together form a three-dimensional network.
Volume 12.56 Å³/atom. Energy +16.3 meV/atom above DFT's lowest, where the learned potential had +5.3 above its own lowest of these.
On the final k-mesh, 4×3×3, the largest force is 0.037 eV/Å.
The gap is 0.92 eV, and the smallest direct one 1.04 eV.
The valence top lies at k = (0.500, 0.000, 0.000) in the calculated cell's axes, and is 75% Cu d and 19% O p. Its inverse masses along x, y and z are 0.25, 0.17 and 0.23 per electron mass.
The conduction bottom lies at k = (0.000, 0.000, 0.000) in the calculated cell's axes, and is 55% Cu d, 14% O s, 12% O p, 10% Cu s and 5% As s. Its inverse masses along x, y and z are 1.41, 0.80 and 0.83 per electron mass.
The relaxation and the bands in r²SCAN+rVV10 took 6338 s on 16 CPU cores (AMD EPYC), not counting earlier runs of it.
In our DFT code, on that code's own k-mesh, r²SCAN without rVV10 gives a gap of 0.98 eV and the hybrid with 13.7% exact exchange 2.12 eV. That share is 1/ε∞, with ε∞ = 7.33 from r²SCAN's linear response for S39, since this one's own ε∞ wasn't calculated. Adding the shift gives 2.05 eV.

F3-5, an ordering of polymorph F3, has 48 atoms in the cell that was calculated.
Relaxed:
P1; a 6.276, b 9.785, c 11.128, α 107.1, β 101.9, γ 104.4
Ta 0.875 0.626 0.063
V 0.657 0.697 0.332
Cu 0.016 0.058 0.463
Cu 0.786 0.032 0.699
Cu 0.216 0.955 0.285
Cu 0.132 0.360 0.360
Cu 0.479 0.054 0.522
Cu 0.114 0.631 0.366
Cu 0.094 0.285 0.886
Cu 0.551 0.252 0.932
Cu 0.387 0.384 0.118
Cu 0.814 0.358 0.172
Cu 0.424 0.617 0.541
Cu 0.444 0.979 0.040
Cu 0.671 0.726 0.786
Cu 0.106 0.723 0.836
Cu 0.865 0.623 0.600
Cu 0.782 0.305 0.704
Cu 0.762 0.965 0.227
Cu 0.402 0.693 0.999
As 0.973 0.038 0.011
As 0.599 0.300 0.392
As 0.312 0.377 0.678
P 0.249 0.960 0.715
O 0.774 0.046 0.095
O 0.171 0.978 0.089
O 0.191 0.265 0.516
O 0.753 0.890 0.360
O 0.053 0.750 0.235
O 0.503 0.116 0.381
O 0.442 0.967 0.646
O 0.066 0.016 0.649
O 0.111 0.374 0.761
O 0.525 0.333 0.763
O 0.582 0.586 0.162
O 0.092 0.223 0.028
O 0.354 0.052 0.864
O 0.817 0.416 0.030
O 0.805 0.296 0.314
O 0.395 0.347 0.304
O 0.429 0.673 0.397
O 0.854 0.641 0.418
O 0.842 0.937 0.848
O 0.392 0.560 0.685
O 0.714 0.411 0.554
O 0.149 0.792 0.699
O 0.089 0.646 0.969
O 0.684 0.708 0.975
Ta has 5 O at 1.86–2.33 Å; V has 4 O at 1.71–1.77 Å; Cu has 2 or 3 O at 1.82–2.23 Å (uncounted ones from 2.25); As has 4 O at 1.69–1.72 Å; P has 4 O at 1.54–1.56 Å; Cu–Cu contacts of 2.46–2.50 Å.
By those neighbours, no two Ta share an anion; no two V share an anion; the Cu polyhedra share corners with one another and form chains; no two As share an anion; no two P share an anion. All the bonds between cations and anions together form a three-dimensional network.
Volume 12.57 Å³/atom. Energy +14.4 meV/atom above DFT's lowest, where the learned potential had +1.7 above its own lowest of these.
On the final k-mesh, 4×3×3, the largest force is 0.016 eV/Å.
The gap is 0.95 eV, and the smallest direct one 1.05 eV.
The valence top lies at k = (0.500, 0.000, 0.000) in the calculated cell's axes, and is 75% Cu d and 19% O p. Its inverse masses along x, y and z are 0.22, 0.09 and 0.23 per electron mass.
The conduction bottom lies at k = (0.000, 0.000, 0.000) in the calculated cell's axes, and is 55% Cu d, 14% O s, 12% O p, 10% Cu s and 6% As s. Its inverse masses along x, y and z are 1.44, 0.77 and 0.85 per electron mass.
The relaxation and the bands in r²SCAN+rVV10 took 42912 s on 16 CPU cores (Intel(R) Xeon(R) Processor @ 2.80GHz), not counting earlier runs of it.
In our DFT code, on that code's own k-mesh, r²SCAN without rVV10 gives a gap of 1.01 eV and the hybrid with 13.7% exact exchange 2.14 eV. That share is 1/ε∞, with ε∞ = 7.33 from r²SCAN's linear response for S39, since this one's own ε∞ wasn't calculated. Adding the shift gives 2.08 eV.

S113, an ordered state, of polymorph S51 in the potential but not counted in its DFT values, has 48 atoms in the cell that was calculated.
Its relaxation, from the learned potential's structure, with the volume in Å³/atom, the pressure in GPa, the largest force in eV/Å and the energy in meV/atom above the last step's:
12.283 -0.75 0.759 +18.55
12.088 -0.19 0.769 +15.28
11.905 +0.14 0.678 +11.06
11.735 +0.14 0.498 +7.20
11.555 +0.37 0.347 +4.83
11.372 +0.63 0.310 +3.73
11.390 -0.11 0.829 +5.97
11.430 -0.39 0.345 +3.87
11.484 -0.54 0.623 +3.33
11.501 -1.17 0.756 +3.56
11.422 -0.39 0.581 +2.88
11.370 +0.15 0.682 +2.82
11.443 -0.17 0.558 +1.96
11.458 -0.41 0.853 +2.87
11.471 -0.43 0.157 +1.11
11.390 -0.17 0.477 +0.97
11.438 -0.18 0.442 +1.11
11.419 -0.08 0.516 +0.98
11.439 -0.14 0.245 +0.65
11.416 -0.05 0.539 +1.84
11.460 -0.34 0.275 +1.02
11.451 -0.05 0.239 +0.56
11.457 -0.26 0.329 +0.60
11.470 -0.30 0.367 +0.60
11.455 -0.15 0.276 +0.30
11.473 -0.35 0.203 +0.43
11.455 -0.23 0.278 +0.31
11.430 +0.12 0.059 +0.02
11.432 -0.01 0.023 0.00
Relaxed:
P1; a 8.230, b 8.235, c 9.574, α 104.7, β 104.5, γ 109.8
Ta 0.178 0.823 0.000
V 0.840 0.162 0.001
Cu 0.752 0.716 0.337
Cu 0.045 0.414 0.844
Cu 0.245 0.287 0.158
Cu 0.958 0.594 0.670
Cu 0.336 0.677 0.255
Cu 0.993 0.006 0.751
Cu 0.073 0.378 0.332
Cu 0.380 0.079 0.833
Cu 0.587 0.955 0.156
Cu 0.285 0.248 0.664
Cu 0.672 0.348 0.253
Cu 0.324 0.665 0.745
Cu 0.407 0.044 0.331
Cu 0.713 0.755 0.843
Cu 0.921 0.621 0.168
Cu 0.623 0.928 0.670
Cu 0.995 0.008 0.251
Cu 0.653 0.329 0.748
As 0.491 0.511 0.501
As 0.508 0.492 0.001
As 0.822 0.179 0.500
P 0.159 0.842 0.500
O 0.438 0.282 0.020
O 0.049 0.225 0.972
O 0.564 0.724 0.487
O 0.965 0.777 0.512
O 0.477 0.355 0.336
O 0.525 0.653 0.165
O 0.646 0.524 0.665
O 0.347 0.475 0.837
O 0.776 0.953 0.028
O 0.400 0.891 0.964
O 0.895 0.391 0.486
O 0.277 0.439 0.515
O 0.806 0.017 0.338
O 0.855 0.332 0.167
O 0.983 0.195 0.663
O 0.670 0.146 0.835
O 0.107 0.601 0.035
O 0.718 0.564 0.982
O 0.224 0.036 0.488
O 0.610 0.107 0.516
O 0.150 0.701 0.353
O 0.187 0.003 0.173
O 0.300 0.852 0.648
O 0.998 0.814 0.828
Ta has 4 O at 1.87–1.89 Å; V has 4 O at 1.73–1.78 Å; Cu has 2 to 4 O at 1.89–2.36 Å (uncounted ones from 2.27); As has 4 O at 1.70–1.72 Å; P has 4 O at 1.54–1.55 Å.
By those neighbours, no two Ta share an anion; no two V share an anion; the Cu polyhedra share corners and edges with one another and form sheets; no two As share an anion; no two P share an anion. All the bonds between cations and anions together form a three-dimensional network.

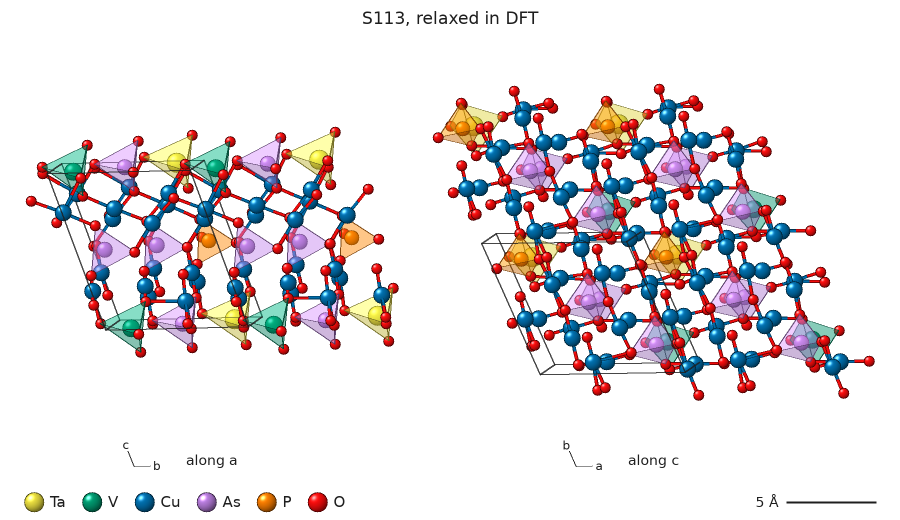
S113, relaxed in DFT, seen along a (left) and along c (right), with its conventional cell outlined. Polyhedra are drawn round Ta, V, As and P.

Volume 11.43 Å³/atom. Energy +2.0 meV/atom above DFT's lowest, where the learned potential had +3.2 above its own lowest of these.
On the final k-mesh, 3×3×3, the largest force is 0.024 eV/Å.
The gap is 0.60 eV, and direct.
The valence top lies at k = (0.000, 0.000, 0.000) in the calculated cell's axes, and is 78% Cu d and 18% O p. Its inverse masses along x, y and z are 0.23, 0.25 and 0.48 per electron mass.
The conduction bottom lies at k = (0.000, 0.000, 0.000) in the calculated cell's axes, and is 57% Cu d, 15% O p, 12% O s, 8% Cu s and 5% As s. Its inverse masses along x, y and z are 0.49, 0.51 and 1.23 per electron mass.
The relaxation and the bands in r²SCAN+rVV10 took 5289 s on 16 CPU cores (AMD EPYC), not counting earlier runs of it.
In our DFT code, on that code's own k-mesh, r²SCAN without rVV10 gives a gap of 0.62 eV and the hybrid with 13.7% exact exchange 1.66 eV. That share is 1/ε∞, with ε∞ = 7.33 from r²SCAN's linear response for S39, since this one's own ε∞ wasn't calculated. Adding the shift gives 1.63 eV.
The density of states per eV and atom, smeared by 0.1 eV, against the energy in eV from the valence top. An orbital's share counts only what lies in the atoms' spheres. Energies with no states are left out. Columns: total, O p, V d, Cu s, Cu d, As p, Ta d.
-8.0: 0.44 0.22 0.00 0.01 0.02 0.07 0.00
-7.8: 0.44 0.23 0.00 0.01 0.02 0.08 0.00
-7.6: 0.17 0.09 0.00 0.01 0.01 0.01 0.01
-7.4: 0.34 0.17 0.01 0.03 0.02 0.01 0.02
-7.2: 0.45 0.23 0.01 0.03 0.03 0.01 0.02
-7.0: 0.53 0.27 0.02 0.03 0.04 0.01 0.01
-6.8: 0.61 0.32 0.02 0.03 0.04 0.01 0.02
-6.6: 0.56 0.30 0.01 0.02 0.04 0.01 0.02
-6.4: 0.65 0.36 0.01 0.02 0.05 0.01 0.01
-6.2: 0.67 0.38 0.01 0.02 0.06 0.01 0.01
-6.0: 0.74 0.42 0.02 0.01 0.07 0.01 0.01
-5.8: 0.73 0.42 0.02 0.01 0.07 0.00 0.01
-5.6: 0.83 0.49 0.01 0.01 0.09 0.00 0.01
-5.4: 0.85 0.51 0.01 0.01 0.10 0.00 0.01
-5.2: 0.95 0.57 0.01 0.01 0.11 0.00 0.01
-5.0: 0.88 0.53 0.00 0.01 0.11 0.00 0.01
-4.8: 0.78 0.48 0.00 0.01 0.09 0.00 0.00
-4.6: 0.78 0.49 0.00 0.01 0.09 0.00 0.00
-4.4: 0.70 0.44 0.00 0.01 0.08 0.00 0.00
-4.2: 0.33 0.21 0.00 0.00 0.04 0.00 0.00
-4.0: 0.16 0.10 0.00 0.00 0.02 0.00 0.00
-3.8: 0.01 0.01 0.00 0.00 0.00 0.00 0.00
-3.2: 0.03 0.00 0.00 0.00 0.01 0.00 0.00
-3.0: 0.20 0.01 0.00 0.01 0.12 0.00 0.00
-2.8: 0.62 0.03 0.00 0.03 0.43 0.00 0.00
-2.6: 0.54 0.02 0.00 0.02 0.40 0.00 0.00
-2.4: 0.83 0.02 0.00 0.02 0.68 0.00 0.00
-2.2: 1.36 0.04 0.00 0.01 1.18 0.00 0.00
-2.0: 1.52 0.05 0.00 0.01 1.34 0.00 0.00
-1.8: 2.01 0.06 0.00 0.01 1.80 0.00 0.00
-1.6: 2.82 0.07 0.01 0.01 2.57 0.00 0.00
-1.4: 2.78 0.09 0.01 0.01 2.53 0.00 0.00
-1.2: 1.89 0.10 0.01 0.01 1.67 0.00 0.00
-1.0: 0.80 0.06 0.01 0.01 0.68 0.00 0.00
-0.8: 0.83 0.06 0.01 0.01 0.69 0.00 0.00
-0.6: 0.72 0.06 0.01 0.01 0.58 0.00 0.00
-0.4: 0.78 0.08 0.01 0.02 0.60 0.00 0.00
-0.2: 0.72 0.10 0.00 0.02 0.55 0.00 0.00
0.0: 0.28 0.04 0.00 0.01 0.21 0.00 0.00
0.2: 0.01 0.00 0.00 0.00 0.01 0.00 0.00
0.6: 0.01 0.00 0.00 0.00 0.01 0.00 0.00
0.8: 0.09 0.01 0.01 0.01 0.03 0.00 0.00
1.0: 0.17 0.02 0.06 0.01 0.03 0.00 0.00
1.2: 0.23 0.03 0.09 0.01 0.04 0.00 0.00
1.4: 0.20 0.03 0.07 0.01 0.03 0.00 0.00
1.6: 0.18 0.03 0.02 0.01 0.04 0.00 0.00
1.8: 0.13 0.03 0.01 0.01 0.03 0.00 0.00
2.0: 0.18 0.03 0.02 0.01 0.04 0.00 0.00
2.2: 0.25 0.05 0.04 0.02 0.05 0.00 0.01
2.4: 0.24 0.05 0.05 0.01 0.04 0.00 0.01
2.6: 0.34 0.07 0.06 0.02 0.04 0.00 0.02
2.8: 0.44 0.09 0.08 0.02 0.05 0.00 0.05
3.0: 0.43 0.08 0.05 0.02 0.04 0.00 0.08
3.2: 0.34 0.08 0.02 0.02 0.04 0.00 0.05
3.4: 0.26 0.06 0.01 0.02 0.03 0.00 0.02
3.6: 0.23 0.05 0.01 0.02 0.02 0.00 0.02
3.8: 0.25 0.05 0.01 0.02 0.03 0.00 0.01
4.0: 0.31 0.06 0.01 0.02 0.03 0.00 0.02
4.2: 0.23 0.05 0.00 0.02 0.02 0.00 0.01
4.4: 0.11 0.02 0.00 0.01 0.01 0.00 0.01
4.6: 0.22 0.04 0.00 0.01 0.01 0.01 0.03
4.8: 0.26 0.04 0.00 0.02 0.02 0.01 0.02
5.0: 0.24 0.04 0.00 0.02 0.01 0.02 0.02
5.2: 0.28 0.04 0.00 0.03 0.01 0.02 0.02
5.4: 0.23 0.03 0.00 0.03 0.01 0.02 0.02
5.6: 0.21 0.03 0.00 0.02 0.01 0.02 0.01
5.8: 0.31 0.05 0.00 0.03 0.01 0.03 0.02
6.0: 0.27 0.05 0.00 0.02 0.01 0.02 0.01
6.2: 0.31 0.05 0.00 0.03 0.01 0.03 0.01
6.4: 0.26 0.04 0.00 0.03 0.01 0.03 0.01
6.6: 0.25 0.04 0.00 0.03 0.01 0.03 0.00
6.8: 0.28 0.05 0.00 0.03 0.01 0.03 0.00
7.0: 0.27 0.05 0.00 0.03 0.01 0.03 0.00
7.2: 0.32 0.05 0.00 0.04 0.01 0.03 0.00
7.4: 0.33 0.05 0.00 0.04 0.01 0.02 0.00
7.6: 0.34 0.06 0.00 0.04 0.02 0.02 0.00
7.8: 0.40 0.07 0.00 0.06 0.02 0.02 0.00
8.0: 0.39 0.07 0.00 0.06 0.02 0.02 0.00
8.2: 0.37 0.07 0.00 0.05 0.02 0.02 0.00
8.4: 0.34 0.06 0.00 0.05 0.01 0.01 0.00

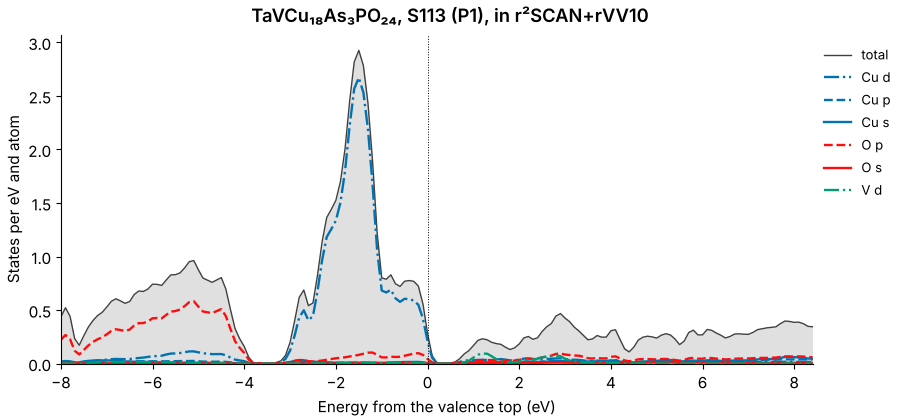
Density of states of S113, smeared by 0.1 eV. The gap on the k-mesh is 0.60 eV. The valence top has most weight on Cu d, and the conduction bottom on Cu d. No bands along a path were calculated for this cell of 48 atoms.

S23, an ordered state, has 48 atoms in the cell that was calculated.
The relaxation didn't finish. Its last structure:
P1; a 7.975, b 8.404, c 9.447, α 91.4, β 93.6, γ 109.0
Ta 0.597 0.839 0.554
V 0.917 0.480 0.896
Cu 0.390 0.878 0.207
Cu 0.033 0.809 0.143
Cu 0.488 0.293 0.995
Cu 0.454 0.105 0.494
Cu 0.673 0.033 0.049
Cu 0.627 0.638 0.283
Cu 0.720 0.533 0.547
Cu 0.334 0.483 0.435
Cu 0.837 0.951 0.294
Cu 0.834 0.759 0.845
Cu 0.003 0.696 0.401
Cu 0.902 0.274 0.635
Cu 0.055 0.210 0.892
Cu 0.617 0.158 0.799
Cu 0.161 0.596 0.640
Cu 0.173 0.561 0.184
Cu 0.322 0.364 0.722
Cu 0.283 0.967 0.954
As 0.764 0.352 0.283
As 0.069 0.017 0.625
As 0.431 0.693 0.938
P 0.249 0.156 0.226
O 0.399 0.094 0.290
O 0.778 0.175 0.207
O 0.626 0.436 0.192
O 0.926 0.662 0.993
O 0.705 0.345 0.916
O 0.976 0.496 0.297
O 0.264 0.164 0.061
O 0.708 0.325 0.456
O 0.734 0.728 0.653
O 0.102 0.847 0.553
O 0.877 0.052 0.557
O 0.253 0.324 0.288
O 0.072 0.017 0.247
O 0.248 0.185 0.588
O 0.610 0.846 0.352
O 0.055 0.003 0.805
O 0.070 0.408 0.987
O 0.443 0.510 0.872
O 0.271 0.760 0.859
O 0.535 0.006 0.652
O 0.373 0.671 0.554
O 0.635 0.844 0.928
O 0.941 0.493 0.708
O 0.401 0.671 0.118
Ta has 5 O at 1.87–2.36 Å; V has 4 O at 1.72–1.80 Å; Cu has 2 or 3 O at 1.81–2.25 Å (uncounted ones from 2.24); As has 4 O at 1.67–1.74 Å; P has 4 O at 1.50–1.57 Å; V–Cu contacts of 2.68 Å.
By those neighbours, no two Ta share an anion; no two V share an anion; the Cu polyhedra share corners with one another and form isolated groups and chains; no two As share an anion; no two P share an anion. All the bonds between cations and anions together form a three-dimensional network.
Volume 12.43 Å³/atom. Energy +9.0 meV/atom above DFT's lowest, where the learned potential had +1.3 above its own lowest of these.
On the final k-mesh, 3×3×3, the largest force is 0.044 eV/Å.
The gap is 1.10 eV, and the smallest direct one 1.14 eV.
The valence top lies at k = (-0.333, 0.333, 0.000) in the calculated cell's axes, and is 76% Cu d, 16% O p and 4% Cu s. Its inverse masses along x, y and z are 0.08, 0.11 and 0.13 per electron mass.
The conduction bottom lies at k = (0.000, 0.000, 0.000) in the calculated cell's axes, and is 55% Cu d, 13% O s, 13% O p, 9% Cu s and 4% As s. Its inverse masses along x, y and z are 0.71, 0.83 and 0.85 per electron mass.
The relaxation and the bands in r²SCAN+rVV10 took 16223 s on 16 CPU cores (AMD EPYC).
In our DFT code, on that code's own k-mesh, r²SCAN without rVV10 gives a gap of 1.12 eV and the hybrid with 13.7% exact exchange 2.26 eV. That share is 1/ε∞, with ε∞ = 7.33 from r²SCAN's linear response for S39, since this one's own ε∞ wasn't calculated. Adding the shift gives 2.24 eV.

S39, an ordered state of polymorph S51, has 48 atoms in the cell that was calculated.
Its relaxation, from the learned potential's structure, with the volume in Å³/atom, the pressure in GPa, the largest force in eV/Å and the energy in meV/atom above the last step's:
11.935 -0.64 0.757 +10.18
11.786 +0.02 0.758 +7.75
11.640 +0.24 0.591 +3.26
11.512 -0.01 0.312 +0.63
11.369 +0.22 0.237 +0.93
11.419 +0.23 0.181 +0.40
11.439 -0.23 0.173 +0.31
11.467 -0.05 0.057 +0.06
11.467 +0.02 0.153 +0.33
11.460 -0.09 0.032 0.00
Relaxed:
P1; a 8.216, b 8.276, c 9.590, α 105.7, β 104.1, γ 109.6
Ta 0.854 0.160 0.508
V 0.168 0.854 0.019
Cu 0.425 0.050 0.853
Cu 0.723 0.752 0.352
Cu 0.600 0.964 0.681
Cu 0.294 0.257 0.173
Cu 0.017 0.015 0.776
Cu 0.087 0.386 0.840
Cu 0.765 0.732 0.865
Cu 0.053 0.417 0.343
Cu 0.937 0.638 0.691
Cu 0.630 0.932 0.179
Cu 0.339 0.668 0.763
Cu 0.661 0.335 0.250
Cu 0.351 0.679 0.269
Cu 0.380 0.079 0.343
Cu 0.258 0.281 0.660
Cu 0.965 0.590 0.176
Cu 0.682 0.356 0.771
Cu 0.011 0.003 0.254
As 0.496 0.513 0.010
As 0.523 0.502 0.516
As 0.183 0.822 0.517
P 0.837 0.189 0.010
O 0.776 0.940 0.541
O 0.736 0.572 0.502
O 0.242 0.061 0.991
O 0.284 0.442 0.026
O 0.481 0.354 0.844
O 0.538 0.660 0.684
O 0.655 0.528 0.172
O 0.364 0.486 0.352
O 0.121 0.613 0.536
O 0.072 0.208 0.462
O 0.570 0.725 0.997
O 0.646 0.121 0.025
O 0.825 0.042 0.861
O 0.864 0.342 0.682
O 0.985 0.206 0.155
O 0.678 0.158 0.339
O 0.450 0.289 0.528
O 0.393 0.897 0.497
O 0.895 0.379 0.994
O 0.959 0.799 0.054
O 0.156 0.685 0.854
O 0.200 0.986 0.681
O 0.331 0.856 0.179
O 0.018 0.801 0.357
Ta has 4 O at 1.86–1.89 Å; V has 4 O at 1.74–1.76 Å; Cu has 2 to 4 O at 1.87–2.37 Å (uncounted ones from 2.30); As has 4 O at 1.70–1.73 Å; P has 4 O at 1.54–1.56 Å.
By those neighbours, no two Ta share an anion; no two V share an anion; the Cu polyhedra share corners and edges with one another and form a three-dimensional network; no two As share an anion; no two P share an anion. All the bonds between cations and anions together form a three-dimensional network.

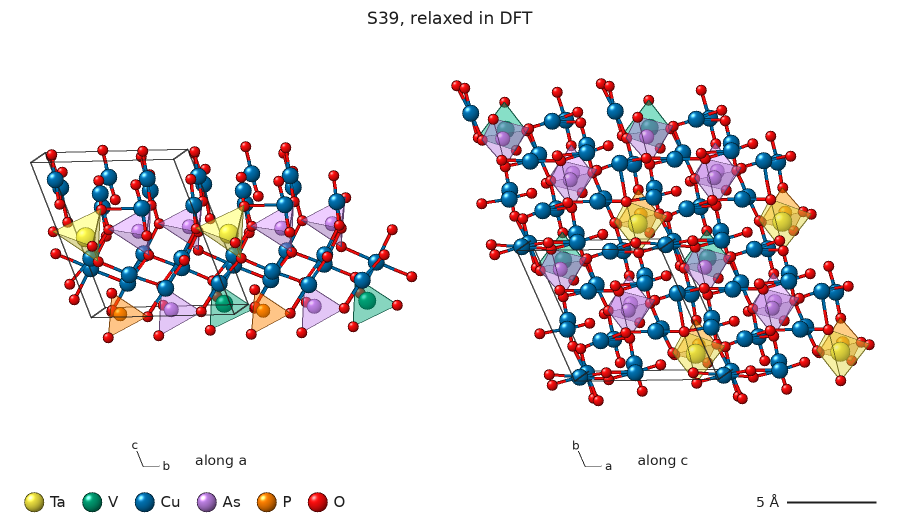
S39, relaxed in DFT, seen along a (left) and along c (right), with its conventional cell outlined. Polyhedra are drawn round Ta, V, As and P.

Volume 11.46 Å³/atom. Energy 0.0 meV/atom above DFT's lowest, where the learned potential had +1.8 above its own lowest of these.
On the final k-mesh, 3×3×3, the largest force is 0.033 eV/Å.
The gap is 0.58 eV, and direct.
The valence top lies at k = (0.000, 0.000, 0.000) in the calculated cell's axes, and is 77% Cu d and 19% O p. Its inverse masses along x, y and z are 0.09, 0.23 and 0.55 per electron mass.
The conduction bottom lies at k = (0.000, 0.000, 0.000) in the calculated cell's axes, and is 57% Cu d, 15% O p, 11% O s, 8% Cu s and 5% As s. Its inverse masses along x, y and z are 0.47, 0.41 and 1.40 per electron mass.
The relaxation and the bands in r²SCAN+rVV10 took 10378 s on 16 CPU cores (AMD EPYC).
In our DFT code, on that code's own k-mesh, r²SCAN without rVV10 gives a gap of 0.61 eV and the hybrid with 13.7% exact exchange 1.64 eV. That share is 1/ε∞, with ε∞ = 7.33 from r²SCAN's linear response for this state. Adding the shift gives 1.61 eV.
The density of states per eV and atom, smeared by 0.1 eV, against the energy in eV from the valence top. An orbital's share counts only what lies in the atoms' spheres. Energies with no states are left out. Columns: total, O p, V d, Cu s, Cu d, As p, Ta d.
-8.0: 0.52 0.27 0.00 0.01 0.02 0.09 0.00
-7.8: 0.27 0.14 0.00 0.01 0.01 0.05 0.00
-7.6: 0.16 0.08 0.00 0.01 0.01 0.01 0.01
-7.4: 0.41 0.20 0.01 0.03 0.03 0.01 0.02
-7.2: 0.47 0.24 0.02 0.03 0.03 0.01 0.02
-7.0: 0.55 0.29 0.02 0.03 0.04 0.01 0.01
-6.8: 0.59 0.31 0.01 0.03 0.04 0.01 0.01
-6.6: 0.55 0.30 0.01 0.02 0.04 0.01 0.01
-6.4: 0.72 0.40 0.02 0.02 0.06 0.01 0.01
-6.2: 0.70 0.39 0.02 0.01 0.06 0.01 0.01
-6.0: 0.69 0.40 0.01 0.01 0.06 0.01 0.01
-5.8: 0.71 0.41 0.01 0.01 0.07 0.00 0.01
-5.6: 0.83 0.49 0.01 0.01 0.09 0.00 0.01
-5.4: 0.95 0.57 0.01 0.01 0.12 0.00 0.01
-5.2: 0.89 0.54 0.00 0.01 0.11 0.00 0.00
-5.0: 0.80 0.49 0.00 0.01 0.10 0.00 0.00
-4.8: 0.78 0.48 0.00 0.01 0.09 0.00 0.00
-4.6: 0.81 0.51 0.00 0.01 0.09 0.00 0.00
-4.4: 0.61 0.39 0.00 0.00 0.07 0.00 0.00
-4.2: 0.38 0.24 0.00 0.00 0.05 0.00 0.00
-4.0: 0.10 0.06 0.00 0.00 0.01 0.00 0.00
-3.4: 0.01 0.00 0.00 0.00 0.00 0.00 0.00
-3.2: 0.04 0.00 0.00 0.00 0.02 0.00 0.00
-3.0: 0.28 0.02 0.00 0.02 0.18 0.00 0.00
-2.8: 0.61 0.03 0.00 0.03 0.43 0.00 0.00
-2.6: 0.60 0.02 0.00 0.02 0.46 0.00 0.00
-2.4: 0.86 0.02 0.00 0.01 0.72 0.00 0.00
-2.2: 1.47 0.04 0.00 0.01 1.28 0.00 0.00
-2.0: 1.52 0.05 0.00 0.01 1.34 0.00 0.00
-1.8: 2.25 0.06 0.01 0.01 2.03 0.00 0.00
-1.6: 2.90 0.08 0.01 0.01 2.64 0.00 0.00
-1.4: 2.75 0.10 0.01 0.01 2.49 0.00 0.00
-1.2: 1.56 0.10 0.01 0.01 1.36 0.00 0.00
-1.0: 0.78 0.06 0.01 0.01 0.67 0.00 0.00
-0.8: 0.80 0.06 0.01 0.01 0.66 0.00 0.00
-0.6: 0.71 0.07 0.01 0.01 0.56 0.00 0.00
-0.4: 0.79 0.09 0.01 0.02 0.60 0.00 0.00
-0.2: 0.59 0.08 0.01 0.01 0.45 0.00 0.00
0.0: 0.21 0.03 0.00 0.00 0.16 0.00 0.00
0.2: 0.01 0.00 0.00 0.00 0.00 0.00 0.00
0.6: 0.02 0.00 0.00 0.00 0.01 0.00 0.00
0.8: 0.10 0.01 0.01 0.01 0.03 0.00 0.00
1.0: 0.17 0.02 0.06 0.01 0.03 0.00 0.00
1.2: 0.26 0.04 0.10 0.01 0.04 0.00 0.00
1.4: 0.19 0.03 0.06 0.01 0.03 0.00 0.00
1.6: 0.15 0.03 0.02 0.01 0.04 0.00 0.00
1.8: 0.15 0.03 0.01 0.01 0.03 0.00 0.00
2.0: 0.22 0.04 0.02 0.01 0.04 0.00 0.01
2.2: 0.23 0.05 0.03 0.01 0.04 0.00 0.01
2.4: 0.26 0.05 0.04 0.01 0.04 0.00 0.01
2.6: 0.35 0.07 0.07 0.02 0.04 0.00 0.03
2.8: 0.45 0.09 0.08 0.02 0.05 0.00 0.05
3.0: 0.37 0.08 0.03 0.02 0.04 0.00 0.07
3.2: 0.36 0.08 0.02 0.02 0.04 0.00 0.06
3.4: 0.27 0.06 0.01 0.02 0.03 0.00 0.02
3.6: 0.24 0.05 0.01 0.02 0.03 0.00 0.01
3.8: 0.24 0.05 0.01 0.02 0.03 0.00 0.01
4.0: 0.24 0.05 0.01 0.02 0.03 0.00 0.01
4.2: 0.24 0.05 0.01 0.02 0.02 0.00 0.02
4.4: 0.19 0.04 0.00 0.01 0.01 0.00 0.02
4.6: 0.20 0.04 0.00 0.01 0.01 0.01 0.02
4.8: 0.24 0.04 0.00 0.02 0.01 0.01 0.02
5.0: 0.27 0.04 0.00 0.03 0.02 0.02 0.02
5.2: 0.25 0.04 0.00 0.03 0.01 0.02 0.01
5.4: 0.25 0.04 0.00 0.03 0.01 0.02 0.02
5.6: 0.29 0.04 0.00 0.03 0.01 0.02 0.02
5.8: 0.21 0.03 0.00 0.02 0.01 0.02 0.01
6.0: 0.26 0.04 0.00 0.02 0.01 0.02 0.01
6.2: 0.32 0.05 0.00 0.03 0.01 0.03 0.01
6.4: 0.27 0.05 0.00 0.03 0.01 0.02 0.01
6.6: 0.25 0.04 0.00 0.03 0.01 0.02 0.00
6.8: 0.31 0.05 0.00 0.03 0.01 0.03 0.00
7.0: 0.30 0.05 0.00 0.03 0.01 0.03 0.00
7.2: 0.31 0.05 0.00 0.04 0.01 0.02 0.00
7.4: 0.35 0.06 0.00 0.04 0.02 0.03 0.00
7.6: 0.41 0.07 0.00 0.05 0.02 0.03 0.01
7.8: 0.40 0.07 0.00 0.06 0.02 0.02 0.00
8.0: 0.33 0.06 0.00 0.05 0.01 0.01 0.00
8.2: 0.33 0.06 0.00 0.05 0.01 0.01 0.00

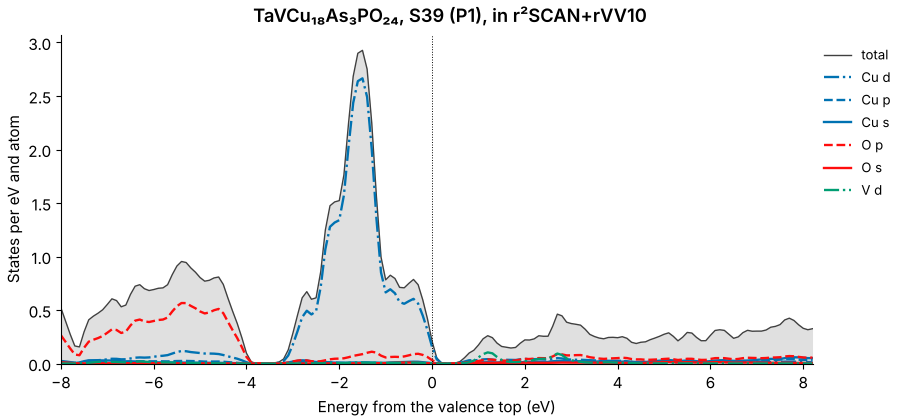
Density of states of S39, smeared by 0.1 eV. The gap on the k-mesh is 0.58 eV. The valence top has most weight on Cu d, and the conduction bottom on Cu d. No bands along a path were calculated for this cell of 48 atoms.

S51, an ordered state, has 48 atoms in the cell that was calculated.
Its relaxation, from the learned potential's structure, with the volume in Å³/atom, the pressure in GPa, the largest force in eV/Å and the energy in meV/atom above the last step's:
12.237 -0.72 0.754 +17.03
12.046 -0.15 0.750 +13.73
11.873 +0.20 0.657 +9.48
11.711 -0.13 0.433 +5.63
11.547 +0.37 0.280 +3.71
11.401 +0.38 0.367 +3.07
11.315 +0.19 0.644 +3.54
11.435 -0.47 0.465 +3.94
11.471 -0.30 0.596 +2.19
11.405 -0.52 0.683 +1.93
11.388 +0.04 0.961 +2.56
11.424 +0.11 1.667 +4.87
11.414 +0.02 0.864 +2.89
11.449 -0.23 0.601 +1.33
11.442 -0.15 0.671 +2.83
11.431 -0.10 0.264 +0.84
11.440 -0.08 0.358 +0.83
11.439 -0.38 0.210 +0.42
11.435 +0.04 0.259 +0.79
11.442 -0.09 0.184 +0.33
11.431 +0.09 0.361 +0.48
11.450 -0.28 0.149 +0.14
11.421 +0.02 0.119 +0.15
11.452 -0.03 0.106 +0.13
11.460 -0.26 0.124 +0.13
11.433 +0.02 0.102 +0.08
11.464 -0.19 0.119 +0.08
11.467 -0.34 0.074 +0.06
11.454 -0.07 0.060 +0.01
11.454 -0.12 0.066 0.00
The relaxation didn't finish. Its last structure:
P1; a 8.217, b 8.260, c 9.590, α 105.4, β 104.4, γ 109.4
Ta 0.857 0.165 0.504
V 0.169 0.858 0.010
Cu 0.426 0.055 0.845
Cu 0.728 0.758 0.350
Cu 0.602 0.970 0.675
Cu 0.294 0.261 0.164
Cu 0.017 0.017 0.769
Cu 0.350 0.683 0.260
Cu 0.766 0.736 0.857
Cu 0.054 0.421 0.336
Cu 0.939 0.644 0.683
Cu 0.632 0.936 0.175
Cu 0.340 0.672 0.755
Cu 0.664 0.340 0.244
Cu 0.088 0.392 0.836
Cu 0.381 0.084 0.335
Cu 0.262 0.289 0.656
Cu 0.969 0.596 0.169
Cu 0.683 0.359 0.765
Cu 0.010 0.007 0.246
As 0.499 0.520 0.005
As 0.523 0.505 0.508
As 0.187 0.829 0.509
P 0.837 0.191 0.005
O 0.786 0.946 0.541
O 0.736 0.576 0.495
O 0.237 0.065 0.980
O 0.572 0.731 0.991
O 0.288 0.449 0.021
O 0.539 0.664 0.675
O 0.659 0.535 0.168
O 0.365 0.489 0.343
O 0.121 0.619 0.527
O 0.074 0.218 0.460
O 0.483 0.360 0.840
O 0.645 0.126 0.019
O 0.825 0.045 0.857
O 0.865 0.346 0.677
O 0.984 0.206 0.150
O 0.680 0.162 0.333
O 0.451 0.292 0.521
O 0.397 0.902 0.490
O 0.898 0.382 0.989
O 0.960 0.800 0.044
O 0.159 0.690 0.846
O 0.202 0.992 0.672
O 0.333 0.862 0.171
O 0.024 0.810 0.347
Ta has 4 O at 1.86–1.89 Å; V has 4 O at 1.75–1.77 Å; Cu has 2 to 4 O at 1.88–2.30 Å (uncounted ones from 2.28); As has 4 O at 1.70–1.73 Å; P has 4 O at 1.54–1.56 Å.
By those neighbours, no two Ta share an anion; no two V share an anion; the Cu polyhedra share corners and edges with one another and form chains; no two As share an anion; no two P share an anion. All the bonds between cations and anions together form a three-dimensional network.

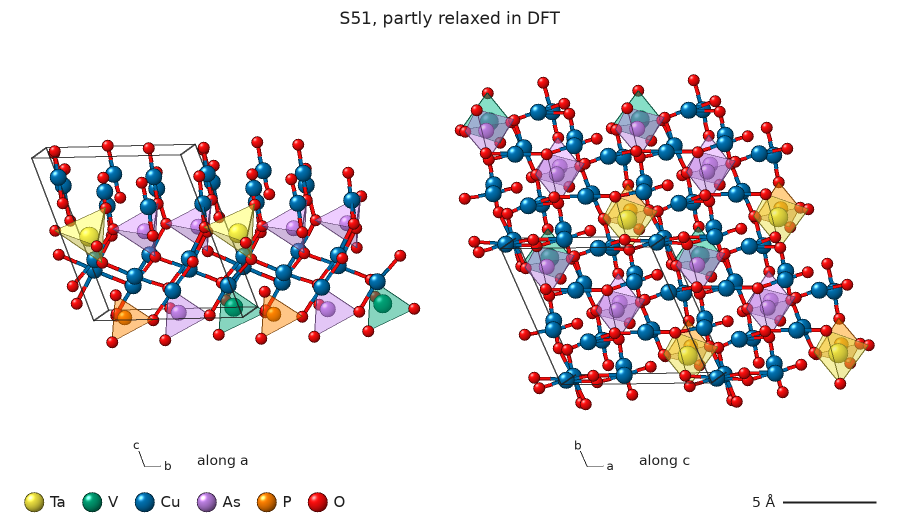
S51, partly relaxed in DFT, seen along a (left) and along c (right), with its conventional cell outlined. Polyhedra are drawn round Ta, V, As and P.

Volume 11.45 Å³/atom. Energy 0.0 meV/atom above DFT's lowest, where the learned potential had +2.1 above its own lowest of these.
On the final k-mesh, 3×3×3, the largest force is 0.065 eV/Å.
The gap is 0.58 eV, and direct.
The valence top lies at k = (0.000, 0.000, 0.000) in the calculated cell's axes, and is 77% Cu d and 19% O p. Its inverse masses along x, y and z are 0.04, 0.18 and 0.51 per electron mass.
The conduction bottom lies at k = (0.000, 0.000, 0.000) in the calculated cell's axes, and is 57% Cu d, 15% O p, 12% O s, 8% Cu s and 5% As s. Its inverse masses along x, y and z are 0.45, 0.43 and 1.41 per electron mass.
The relaxation and the bands in r²SCAN+rVV10 took 16981 s on 16 CPU cores (AMD EPYC).
In our DFT code, on that code's own k-mesh, r²SCAN without rVV10 gives a gap of 0.61 eV and the hybrid with 13.7% exact exchange 1.64 eV. That share is 1/ε∞, with ε∞ = 7.33 from r²SCAN's linear response for S39, since this one's own ε∞ wasn't calculated. Adding the shift gives 1.62 eV.
The bands nearest the valence top, in eV from it:
Γ: -0.46 -0.42 -0.38 -0.36 -0.22 -0.21 -0.09 0.00 0.58 1.07 1.23 1.80 2.03 2.06 2.39 2.49
X: -0.44 -0.39 -0.37 -0.30 -0.27 -0.22 -0.14 -0.04 0.95 1.09 1.28 1.45 1.74 1.94 2.13 2.36
Y: -0.44 -0.38 -0.35 -0.32 -0.24 -0.19 -0.18 -0.13 1.07 1.11 1.22 1.55 1.81 1.93 2.07 2.17
Z: -0.44 -0.41 -0.39 -0.26 -0.24 -0.20 -0.16 -0.04 0.94 1.07 1.28 1.46 1.77 1.96 2.15 2.38
R_2: -0.41 -0.39 -0.38 -0.35 -0.34 -0.25 -0.13 -0.07 1.04 1.23 1.35 1.45 1.71 1.87 1.99 2.30
T_2: -0.48 -0.46 -0.39 -0.31 -0.24 -0.20 -0.18 -0.05 0.96 1.13 1.23 1.35 1.96 2.13 2.29 2.29
U_2: -0.49 -0.47 -0.41 -0.39 -0.23 -0.20 -0.03 0.00 0.88 1.04 1.28 1.38 1.75 1.95 2.15 2.28
V_2: -0.50 -0.46 -0.39 -0.32 -0.29 -0.22 -0.13 -0.06 0.97 1.15 1.23 1.36 1.96 2.07 2.23 2.32
0.2 of the way from Γ to X: -0.45 -0.42 -0.37 -0.34 -0.22 -0.21 -0.10 -0.01 0.60 1.07 1.24 1.77 1.98 2.12 2.34 2.49
0.4 of the way from Γ to X: -0.45 -0.41 -0.36 -0.32 -0.25 -0.20 -0.12 -0.02 0.66 1.08 1.24 1.70 1.90 2.14 2.29 2.39
0.6 of the way from Γ to X: -0.45 -0.40 -0.34 -0.31 -0.27 -0.20 -0.15 -0.03 0.76 1.09 1.25 1.62 1.82 2.04 2.26 2.34
0.8 of the way from Γ to X: -0.45 -0.39 -0.36 -0.30 -0.27 -0.21 -0.15 -0.04 0.88 1.10 1.27 1.51 1.76 1.96 2.17 2.36
0.2 of the way from Y to Γ: -0.44 -0.39 -0.36 -0.30 -0.25 -0.21 -0.15 -0.12 0.96 1.13 1.23 1.62 1.82 1.96 2.06 2.22
0.4 of the way from Y to Γ: -0.45 -0.40 -0.37 -0.30 -0.25 -0.22 -0.14 -0.08 0.82 1.12 1.24 1.73 1.85 2.03 2.07 2.31
0.6 of the way from Y to Γ: -0.46 -0.41 -0.37 -0.33 -0.23 -0.22 -0.12 -0.04 0.69 1.10 1.23 1.78 1.92 2.06 2.23 2.36
0.8 of the way from Y to Γ: -0.46 -0.42 -0.37 -0.35 -0.22 -0.21 -0.10 -0.01 0.61 1.08 1.23 1.79 1.99 2.07 2.37 2.42
0.2 of the way from Γ to Z: -0.46 -0.41 -0.38 -0.35 -0.22 -0.22 -0.10 -0.01 0.60 1.07 1.24 1.75 1.99 2.12 2.36 2.49
0.4 of the way from Γ to Z: -0.46 -0.40 -0.36 -0.32 -0.24 -0.23 -0.10 -0.03 0.66 1.08 1.24 1.67 1.92 2.18 2.29 2.39
0.6 of the way from Γ to Z: -0.45 -0.40 -0.34 -0.29 -0.26 -0.22 -0.12 -0.04 0.76 1.09 1.25 1.59 1.85 2.08 2.26 2.35
0.8 of the way from Γ to Z: -0.45 -0.41 -0.37 -0.27 -0.25 -0.20 -0.15 -0.04 0.87 1.08 1.27 1.50 1.79 1.99 2.18 2.38
0.2 of the way from R_2 to Γ: -0.43 -0.39 -0.36 -0.35 -0.32 -0.24 -0.13 -0.07 1.04 1.23 1.35 1.45 1.56 1.92 2.10 2.35
0.4 of the way from R_2 to Γ: -0.45 -0.40 -0.36 -0.33 -0.27 -0.22 -0.14 -0.06 0.95 1.15 1.27 1.47 1.65 1.99 2.22 2.37
0.6 of the way from R_2 to Γ: -0.45 -0.41 -0.36 -0.30 -0.24 -0.20 -0.18 -0.03 0.77 1.09 1.25 1.58 1.84 2.08 2.28 2.39
0.8 of the way from R_2 to Γ: -0.45 -0.43 -0.37 -0.32 -0.23 -0.22 -0.12 -0.01 0.63 1.07 1.24 1.71 1.98 2.13 2.30 2.47
0.2 of the way from Γ to T_2: -0.46 -0.41 -0.38 -0.34 -0.23 -0.21 -0.10 -0.01 0.60 1.08 1.24 1.76 2.02 2.08 2.38 2.48
0.4 of the way from Γ to T_2: -0.45 -0.43 -0.35 -0.32 -0.24 -0.22 -0.13 -0.03 0.65 1.10 1.25 1.66 2.00 2.11 2.34 2.45
0.6 of the way from Γ to T_2: -0.47 -0.43 -0.34 -0.30 -0.26 -0.21 -0.17 -0.04 0.74 1.12 1.27 1.53 1.99 2.13 2.31 2.38
0.8 of the way from Γ to T_2: -0.49 -0.43 -0.38 -0.30 -0.25 -0.20 -0.18 -0.05 0.86 1.14 1.26 1.39 1.97 2.13 2.29 2.31
0.2 of the way from U_2 to Γ: -0.49 -0.45 -0.38 -0.38 -0.25 -0.19 -0.04 -0.01 0.85 1.03 1.25 1.43 1.83 1.99 2.13 2.30
0.4 of the way from U_2 to Γ: -0.48 -0.42 -0.34 -0.33 -0.28 -0.17 -0.10 0.00 0.75 1.02 1.24 1.50 2.00 2.08 2.11 2.35
0.6 of the way from U_2 to Γ: -0.45 -0.42 -0.35 -0.29 -0.26 -0.21 -0.13 0.01 0.66 1.04 1.25 1.59 2.05 2.14 2.21 2.41
0.8 of the way from U_2 to Γ: -0.45 -0.42 -0.37 -0.32 -0.23 -0.22 -0.11 0.00 0.60 1.06 1.24 1.71 2.04 2.12 2.33 2.46
0.2 of the way from Γ to V_2: -0.45 -0.42 -0.38 -0.34 -0.23 -0.21 -0.10 -0.01 0.60 1.07 1.24 1.77 2.01 2.07 2.38 2.46
0.4 of the way from Γ to V_2: -0.46 -0.41 -0.35 -0.33 -0.25 -0.22 -0.12 -0.03 0.65 1.09 1.25 1.69 1.99 2.09 2.34 2.42
0.6 of the way from Γ to V_2: -0.49 -0.40 -0.35 -0.33 -0.27 -0.22 -0.14 -0.05 0.75 1.12 1.27 1.56 1.97 2.09 2.29 2.37
0.8 of the way from Γ to V_2: -0.50 -0.42 -0.38 -0.32 -0.28 -0.22 -0.14 -0.06 0.88 1.14 1.27 1.42 1.97 2.08 2.25 2.33
The density of states per eV and atom, smeared by 0.1 eV, against the energy in eV from the valence top. An orbital's share counts only what lies in the atoms' spheres. Energies with no states are left out. Columns: total, O p, V d, Cu s, Cu p, Cu d, As p, Ta d.
-8.0: 0.52 0.27 0.00 0.01 0.01 0.02 0.09 0.00
-7.8: 0.29 0.15 0.00 0.01 0.00 0.01 0.05 0.00
-7.6: 0.14 0.07 0.00 0.01 0.00 0.01 0.01 0.01
-7.4: 0.41 0.20 0.01 0.03 0.01 0.03 0.01 0.02
-7.2: 0.47 0.24 0.02 0.03 0.01 0.03 0.01 0.02
-7.0: 0.55 0.29 0.02 0.03 0.01 0.04 0.01 0.01
-6.8: 0.59 0.31 0.01 0.03 0.01 0.04 0.01 0.01
-6.6: 0.54 0.29 0.01 0.02 0.01 0.04 0.01 0.01
-6.4: 0.72 0.40 0.02 0.02 0.02 0.05 0.01 0.02
-6.2: 0.69 0.39 0.02 0.01 0.02 0.05 0.01 0.01
-6.0: 0.69 0.40 0.01 0.01 0.02 0.06 0.01 0.01
-5.8: 0.71 0.42 0.01 0.01 0.02 0.07 0.00 0.01
-5.6: 0.84 0.49 0.01 0.01 0.02 0.09 0.00 0.01
-5.4: 0.97 0.57 0.01 0.01 0.02 0.12 0.00 0.01
-5.2: 0.89 0.53 0.00 0.01 0.02 0.11 0.00 0.00
-5.0: 0.81 0.49 0.00 0.01 0.02 0.10 0.00 0.00
-4.8: 0.78 0.48 0.00 0.01 0.02 0.09 0.00 0.00
-4.6: 0.81 0.51 0.00 0.01 0.02 0.09 0.00 0.00
-4.4: 0.62 0.40 0.00 0.00 0.01 0.07 0.00 0.00
-4.2: 0.37 0.24 0.00 0.00 0.01 0.05 0.00 0.00
-4.0: 0.09 0.06 0.00 0.00 0.00 0.01 0.00 0.00
-3.4: 0.01 0.00 0.00 0.00 0.00 0.00 0.00 0.00
-3.2: 0.04 0.00 0.00 0.00 0.00 0.02 0.00 0.00
-3.0: 0.26 0.02 0.00 0.02 0.01 0.16 0.00 0.00
-2.8: 0.62 0.03 0.00 0.03 0.01 0.43 0.00 0.00
-2.6: 0.61 0.02 0.00 0.02 0.01 0.46 0.00 0.00
-2.4: 0.83 0.02 0.00 0.01 0.01 0.69 0.00 0.00
-2.2: 1.47 0.04 0.00 0.01 0.01 1.27 0.00 0.00
-2.0: 1.51 0.05 0.00 0.01 0.01 1.32 0.00 0.00
-1.8: 2.20 0.06 0.01 0.01 0.01 1.98 0.00 0.00
-1.6: 2.91 0.08 0.01 0.01 0.01 2.65 0.00 0.00
-1.4: 2.76 0.10 0.01 0.01 0.01 2.50 0.00 0.00
-1.2: 1.63 0.10 0.01 0.01 0.01 1.42 0.00 0.00
-1.0: 0.77 0.06 0.00 0.01 0.00 0.66 0.00 0.00
-0.8: 0.81 0.06 0.01 0.01 0.00 0.67 0.00 0.00
-0.6: 0.69 0.06 0.01 0.01 0.00 0.54 0.00 0.00
-0.4: 0.78 0.09 0.01 0.02 0.00 0.60 0.00 0.00
-0.2: 0.62 0.08 0.01 0.01 0.00 0.47 0.00 0.00
0.0: 0.24 0.04 0.00 0.00 0.00 0.18 0.00 0.00
0.2: 0.01 0.00 0.00 0.00 0.00 0.01 0.00 0.00
0.6: 0.02 0.00 0.00 0.00 0.00 0.01 0.00 0.00
0.8: 0.10 0.01 0.01 0.01 0.00 0.03 0.00 0.00
1.0: 0.17 0.02 0.05 0.01 0.00 0.03 0.00 0.00
1.2: 0.26 0.04 0.10 0.01 0.01 0.04 0.00 0.00
1.4: 0.20 0.03 0.07 0.01 0.01 0.03 0.00 0.00
1.6: 0.16 0.03 0.02 0.01 0.01 0.04 0.00 0.00
1.8: 0.15 0.03 0.01 0.01 0.01 0.03 0.00 0.00
2.0: 0.23 0.04 0.02 0.01 0.02 0.05 0.00 0.01
2.2: 0.23 0.05 0.03 0.01 0.02 0.04 0.00 0.01
2.4: 0.25 0.05 0.04 0.01 0.02 0.04 0.00 0.01
2.6: 0.34 0.06 0.07 0.02 0.02 0.04 0.00 0.03
2.8: 0.45 0.09 0.08 0.02 0.02 0.05 0.00 0.05
3.0: 0.37 0.08 0.03 0.02 0.02 0.04 0.00 0.06
3.2: 0.37 0.08 0.02 0.02 0.02 0.04 0.00 0.06
3.4: 0.28 0.06 0.01 0.02 0.02 0.03 0.00 0.03
3.6: 0.24 0.05 0.01 0.02 0.02 0.03 0.00 0.01
3.8: 0.24 0.05 0.01 0.02 0.02 0.03 0.00 0.01
4.0: 0.24 0.05 0.01 0.02 0.02 0.03 0.00 0.01
4.2: 0.23 0.05 0.01 0.02 0.02 0.02 0.00 0.02
4.4: 0.18 0.04 0.00 0.01 0.01 0.01 0.00 0.02
4.6: 0.21 0.04 0.00 0.01 0.01 0.01 0.01 0.02
4.8: 0.24 0.04 0.00 0.02 0.02 0.01 0.01 0.02
5.0: 0.28 0.04 0.00 0.03 0.02 0.02 0.02 0.02
5.2: 0.25 0.04 0.00 0.03 0.02 0.01 0.02 0.01
5.4: 0.25 0.04 0.00 0.03 0.02 0.01 0.02 0.02
5.6: 0.29 0.04 0.00 0.03 0.02 0.01 0.02 0.02
5.8: 0.21 0.03 0.00 0.02 0.01 0.01 0.02 0.01
6.0: 0.26 0.04 0.00 0.02 0.02 0.01 0.02 0.01
6.2: 0.32 0.05 0.00 0.03 0.02 0.01 0.03 0.01
6.4: 0.28 0.05 0.00 0.03 0.02 0.01 0.02 0.01
6.6: 0.25 0.04 0.00 0.03 0.02 0.01 0.02 0.00
6.8: 0.31 0.05 0.00 0.03 0.03 0.01 0.03 0.00
7.0: 0.30 0.05 0.00 0.03 0.03 0.01 0.03 0.00
7.2: 0.32 0.05 0.00 0.04 0.03 0.01 0.02 0.00
7.4: 0.34 0.06 0.00 0.04 0.03 0.02 0.02 0.00
7.6: 0.41 0.07 0.00 0.05 0.04 0.02 0.03 0.01
7.8: 0.41 0.07 0.00 0.06 0.04 0.02 0.02 0.01
8.0: 0.33 0.06 0.00 0.05 0.03 0.01 0.01 0.00
8.2: 0.32 0.06 0.00 0.05 0.03 0.01 0.01 0.00
8.4: 0.35 0.06 0.00 0.05 0.04 0.02 0.01 0.00
8.6: 0.42 0.07 0.00 0.05 0.05 0.02 0.01 0.00
8.8: 0.35 0.06 0.00 0.04 0.05 0.02 0.01 0.00
9.0: 0.35 0.06 0.00 0.04 0.05 0.02 0.01 0.00
9.2: 0.32 0.05 0.00 0.03 0.05 0.01 0.01 0.00
9.4: 0.31 0.05 0.00 0.03 0.05 0.01 0.01 0.00
9.6: 0.37 0.05 0.00 0.03 0.06 0.02 0.01 0.00
9.8: 0.34 0.05 0.00 0.03 0.06 0.01 0.01 0.00
10.0: 0.30 0.04 0.00 0.02 0.05 0.01 0.01 0.00
10.2: 0.36 0.04 0.00 0.03 0.06 0.02 0.01 0.00
10.4: 0.31 0.04 0.00 0.02 0.05 0.02 0.01 0.00
10.6: 0.27 0.03 0.00 0.02 0.04 0.01 0.01 0.00
10.8: 0.25 0.03 0.00 0.02 0.04 0.01 0.01 0.00
11.0: 0.28 0.03 0.00 0.02 0.04 0.02 0.01 0.00
11.2: 0.32 0.04 0.00 0.02 0.05 0.02 0.01 0.00
11.4: 0.32 0.04 0.00 0.02 0.04 0.02 0.01 0.00
11.6: 0.32 0.03 0.00 0.02 0.05 0.02 0.01 0.01
11.8: 0.28 0.03 0.00 0.01 0.04 0.02 0.01 0.01
12.0: 0.30 0.03 0.00 0.01 0.04 0.02 0.01 0.00
12.2: 0.36 0.03 0.00 0.02 0.05 0.03 0.01 0.01
12.4: 0.38 0.03 0.00 0.02 0.06 0.03 0.01 0.00
12.6: 0.35 0.03 0.00 0.01 0.06 0.03 0.01 0.00
12.8: 0.31 0.03 0.00 0.01 0.06 0.02 0.01 0.00
13.0: 0.34 0.03 0.00 0.01 0.06 0.02 0.01 0.00
13.2: 0.30 0.02 0.00 0.01 0.05 0.02 0.01 0.00
13.4: 0.38 0.03 0.00 0.02 0.07 0.03 0.01 0.00
13.6: 0.36 0.03 0.00 0.01 0.07 0.03 0.01 0.00
13.8: 0.38 0.03 0.00 0.01 0.08 0.03 0.01 0.00
14.0: 0.35 0.03 0.00 0.01 0.07 0.03 0.01 0.00

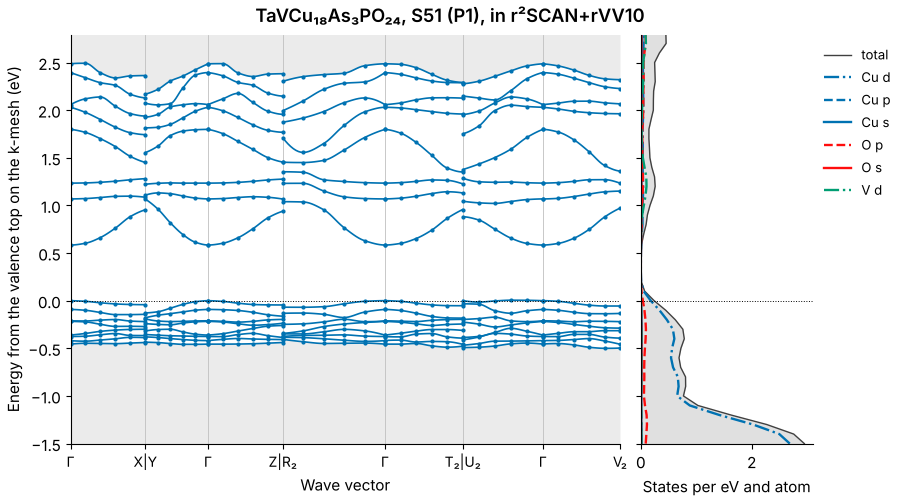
Bands and density of states of S51, in its cell of 48 atoms. The gap is 0.58 eV and direct. The valence top lies at Γ with most weight on Cu d, and the conduction bottom at Γ with most on Cu d. Dots are calculated levels and lines join them in order of energy; only 16 bands round the valence top were kept, and any others lie in the grey areas.

S52, an ordered state, has 48 atoms in the cell that was calculated.
Relaxed:
P1; a 6.871, b 9.654, c 10.119, α 72.9, β 71.2, γ 84.5
Ta 0.661 0.666 0.589
V 0.437 0.933 0.205
Cu 0.226 0.111 0.554
Cu 0.539 0.166 0.898
Cu 0.028 0.413 0.662
Cu 0.753 0.253 0.055
Cu 0.684 0.681 0.081
Cu 0.728 0.867 0.806
Cu 0.912 0.784 0.217
Cu 0.196 0.831 0.569
Cu 0.710 0.086 0.316
Cu 0.421 0.934 0.710
Cu 0.343 0.347 0.748
Cu 0.380 0.511 0.473
Cu 0.555 0.429 0.907
Cu 0.878 0.496 0.235
Cu 0.375 0.742 0.991
Cu 0.096 0.586 0.364
Cu 0.017 0.021 0.415
Cu 0.085 0.192 0.134
As 0.006 0.012 0.918
As 0.100 0.601 0.871
As 0.764 0.270 0.539
P 0.341 0.334 0.256
O 0.723 0.497 0.714
O 0.652 0.825 0.660
O 0.777 0.004 0.892
O 0.379 0.088 0.089
O 0.202 0.057 0.758
O 0.106 0.451 0.814
O 0.905 0.558 0.033
O 0.988 0.274 0.573
O 0.397 0.197 0.359
O 0.324 0.468 0.315
O 0.414 0.653 0.557
O 0.027 0.753 0.763
O 0.880 0.709 0.415
O 0.778 0.128 0.469
O 0.560 0.224 0.694
O 0.669 0.949 0.232
O 0.074 0.854 0.022
O 0.995 0.156 0.986
O 0.137 0.323 0.227
O 0.706 0.429 0.432
O 0.523 0.368 0.112
O 0.448 0.783 0.138
O 0.237 0.903 0.370
O 0.334 0.614 0.890
Ta has 4 O at 1.85–1.87 Å; V has 4 O at 1.71–1.76 Å; Cu has 2 or 3 O at 1.83–2.25 Å (uncounted ones from 2.28); As has 4 O at 1.69–1.71 Å; P has 4 O at 1.53–1.56 Å; Cu–Cu contacts of 2.50 Å.
By those neighbours, no two Ta share an anion; no two V share an anion; the Cu polyhedra share corners with one another and form chains; no two As share an anion; no two P share an anion. All the bonds between cations and anions together form a three-dimensional network.
Volume 12.65 Å³/atom. Energy +13.5 meV/atom above DFT's lowest, where the learned potential had +2.1 above its own lowest of these.
On the final k-mesh, 4×3×3, the largest force is 0.012 eV/Å.
The gap is 0.96 eV, and the smallest direct one 1.00 eV.
The valence top lies at k = (-0.250, 0.000, 0.333) in the calculated cell's axes, and is 75% Cu d and 20% O p. Its inverse masses along x, y and z are 0.42, 0.18 and 0.34 per electron mass.
The conduction bottom lies at k = (0.000, 0.000, 0.000) in the calculated cell's axes, and is 53% Cu d, 14% O s, 11% O p, 10% Cu s and 5% As s. Its inverse masses along x, y and z are 0.80, 0.74 and 0.97 per electron mass.
The relaxation and the bands in r²SCAN+rVV10 took 6103 s on 16 CPU cores (AMD EPYC), not counting earlier runs of it.
In our DFT code, on that code's own k-mesh, r²SCAN without rVV10 gives a gap of 1.01 eV and the hybrid with 13.7% exact exchange 2.16 eV. That share is 1/ε∞, with ε∞ = 7.33 from r²SCAN's linear response for S39, since this one's own ε∞ wasn't calculated. Adding the shift gives 2.11 eV.

S629, an ordered state, has 48 atoms in the cell that was calculated.
Relaxed:
C2; a 10.107, b 13.573, c 9.067, α 90.0, β 117.9, γ 90.0
Ta 2b 0.500 0.097 0.500
V 2a 0.500 0.430 0.000
Cu 4c 0.749 0.100 0.828
Cu 4c 0.578 0.601 0.788
Cu 4c 0.751 0.960 0.628
Cu 4c 0.758 0.791 0.885
Cu 4c 0.551 0.276 0.790
Cu 4c 0.253 0.095 0.574
Cu 4c 0.245 0.926 0.918
Cu 4c 0.426 0.935 0.708
Cu 4c 0.747 0.230 0.623
As 2a 0.500 0.095 0.000
As 2b 0.500 0.427 0.500
As 2b 0.500 0.764 0.500
P 2a 0.500 0.768 0.000
O 4c 0.399 0.702 0.853
O 4c 0.116 0.014 0.961
O 4c 0.628 0.359 0.663
O 4c 0.390 0.360 0.820
O 4c 0.615 0.166 0.953
O 4c 0.599 0.006 0.685
O 4c 0.376 0.022 0.840
O 4c 0.591 0.833 0.941
O 4c 0.625 0.694 0.665
O 4c 0.091 0.004 0.429
O 4c 0.592 0.187 0.410
O 4c 0.617 0.829 0.449
Ta has 4 O at 1.93–1.94 Å; V has 4 O at 1.76–1.78 Å; Cu has 2 to 4 O at 1.86–2.31 Å (uncounted ones from 2.32); As has 4 O at 1.70–1.72 Å; P has 4 O at 1.54 Å.
By those neighbours, no two Ta share an anion; no two V share an anion; the Cu polyhedra share corners with one another and form a three-dimensional network; no two As share an anion; no two P share an anion. All the bonds between cations and anions together form a three-dimensional network.
Volume 11.45 Å³/atom. Energy +16.3 meV/atom above DFT's lowest, where the learned potential had +17.5 above its own lowest of these.
On the final k-mesh, 3×3×3, the largest force is 0.022 eV/Å.
The gap is 0.70 eV, and the smallest direct one 0.74 eV.
The valence top lies at k = (-0.333, 0.333, 0.000) in the calculated cell's axes, and is 77% Cu d and 21% O p. Its inverse masses along x, y and z are 0.45, 0.14 and 0.36 per electron mass.
The conduction bottom lies at k = (0.000, 0.000, 0.000) in the calculated cell's axes, and is 57% Cu d, 15% O p, 11% O s, 8% Cu s and 4% As s. Its inverse masses along x, y and z are 0.69, 0.95 and 0.97 per electron mass.
The relaxation and the bands in r²SCAN+rVV10 took 6264 s on 16 CPU cores (AMD EPYC).
In our DFT code, on that code's own k-mesh, r²SCAN without rVV10 gives a gap of 0.73 eV and the hybrid with 13.7% exact exchange 1.77 eV. That share is 1/ε∞, with ε∞ = 7.33 from r²SCAN's linear response for S39, since this one's own ε∞ wasn't calculated. Adding the shift gives 1.75 eV.

S73, an ordered state, has 48 atoms in the cell that was calculated.
Its relaxation, from the learned potential's structure, with the volume in Å³/atom, the pressure in GPa, the largest force in eV/Å and the energy in meV/atom above the last step's:
12.224 -0.72 0.738 +18.20
12.069 -0.24 0.758 +15.45
11.931 +0.03 0.722 +12.24
11.805 +0.18 0.644 +9.31
11.677 +0.36 0.535 +6.57
11.560 +0.45 0.427 +4.36
11.436 +0.45 0.485 +2.83
11.324 +0.43 2.204 +5.20
11.416 -0.11 0.397 +3.71
11.419 -0.37 0.651 +2.38
11.391 -0.41 1.206 +5.24
11.424 -0.04 0.341 +2.15
11.415 +0.10 0.326 +1.88
11.438 -0.05 0.342 +1.44
11.389 -0.20 0.420 +1.96
11.420 -0.17 0.283 +1.54
11.397 +0.03 0.505 +1.63
11.399 -0.09 0.298 +1.32
11.420 -0.13 0.341 +1.45
11.406 -0.09 0.463 +1.58
11.414 -0.06 0.356 +1.32
11.414 -0.04 0.404 +1.65
11.399 -0.18 0.297 +1.14
11.416 -0.01 0.261 +0.59
11.417 +0.10 0.109 +0.20
11.419 +0.06 0.082 +0.10
11.420 -0.04 0.032 0.00
Relaxed:
P1; a 8.217, b 8.225, c 9.579, α 104.6, β 104.4, γ 109.8
Ta 0.496 0.509 0.500
V 0.157 0.848 0.501
Cu 0.407 0.036 0.333
Cu 0.369 0.077 0.827
Cu 0.583 0.955 0.164
Cu 0.969 0.597 0.669
Cu 0.008 0.002 0.255
Cu 0.999 0.994 0.745
Cu 0.755 0.728 0.347
Cu 0.717 0.746 0.837
Cu 0.928 0.635 0.175
Cu 0.279 0.250 0.655
Cu 0.328 0.659 0.252
Cu 0.345 0.677 0.750
Cu 0.086 0.387 0.340
Cu 0.051 0.420 0.838
Cu 0.258 0.287 0.164
Cu 0.617 0.920 0.661
Cu 0.664 0.321 0.238
Cu 0.685 0.341 0.763
As 0.824 0.181 0.501
As 0.509 0.496 0.001
As 0.844 0.159 0.000
P 0.177 0.827 0.001
O 0.433 0.280 0.010
O 0.370 0.892 0.988
O 0.220 0.055 0.468
O 0.269 0.437 0.529
O 0.481 0.330 0.324
O 0.522 0.652 0.165
O 0.327 0.862 0.665
O 0.036 0.819 0.854
O 0.772 0.949 0.019
O 0.725 0.570 0.992
O 0.567 0.736 0.473
O 0.614 0.111 0.520
O 0.810 0.020 0.337
O 0.862 0.322 0.162
O 0.675 0.524 0.677
O 0.354 0.483 0.837
O 0.112 0.634 0.014
O 0.055 0.228 0.981
O 0.896 0.391 0.482
O 0.949 0.784 0.534
O 0.143 0.677 0.338
O 0.185 0.968 0.149
O 0.985 0.194 0.663
O 0.682 0.144 0.839
Ta has 4 O at 1.86–1.89 Å; V has 4 O at 1.74–1.77 Å; Cu has 2 to 4 O at 1.88–2.39 Å (uncounted ones from 2.27); As has 4 O at 1.70–1.72 Å; P has 4 O at 1.54–1.55 Å.
By those neighbours, no two Ta share an anion; no two V share an anion; the Cu polyhedra share corners and edges with one another and form isolated groups; no two As share an anion; no two P share an anion. All the bonds between cations and anions together form a three-dimensional network.

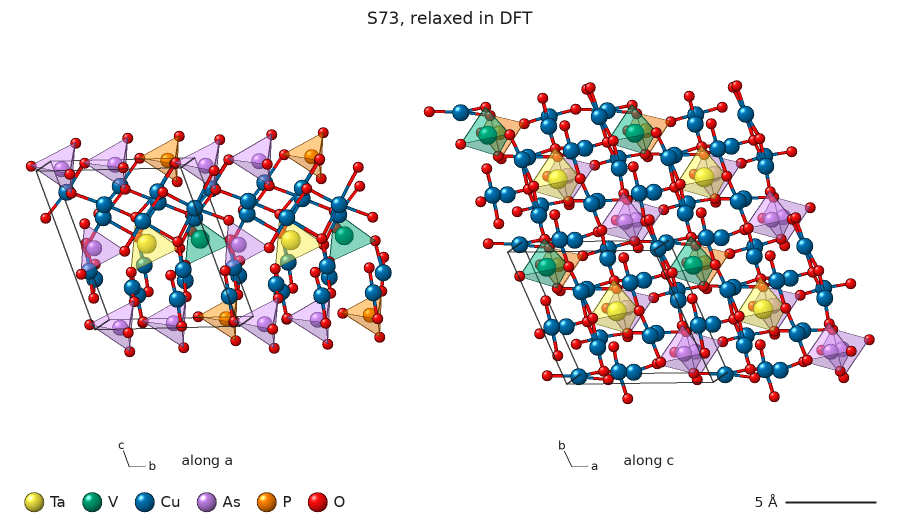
S73, relaxed in DFT, seen along a (left) and along c (right), with its conventional cell outlined. Polyhedra are drawn round Ta, V, As and P.

Volume 11.42 Å³/atom. Energy +0.9 meV/atom above DFT's lowest, where the learned potential had +2.5 above its own lowest of these.
On the final k-mesh, 3×3×3, the largest force is 0.031 eV/Å.
The gap is 0.57 eV, and direct.
The valence top lies at k = (0.000, 0.000, 0.000) in the calculated cell's axes, and is 78% Cu d and 18% O p. Its inverse masses along x, y and z are 0.25, 0.34 and 0.58 per electron mass.
The conduction bottom lies at k = (0.000, 0.000, 0.000) in the calculated cell's axes, and is 55% Cu d, 15% O p, 12% O s, 8% Cu s and 5% As s. Its inverse masses along x, y and z are 0.57, 0.57 and 1.44 per electron mass.
The relaxation and the bands in r²SCAN+rVV10 took 22778 s on 16 CPU cores (AMD EPYC).
In our DFT code, on that code's own k-mesh, r²SCAN without rVV10 gives a gap of 0.60 eV and the hybrid with 13.7% exact exchange 1.65 eV. That share is 1/ε∞, with ε∞ = 7.33 from r²SCAN's linear response for S39, since this one's own ε∞ wasn't calculated. Adding the shift gives 1.62 eV.
The density of states per eV and atom, smeared by 0.1 eV, against the energy in eV from the valence top. An orbital's share counts only what lies in the atoms' spheres. Energies with no states are left out. Columns: total, O p, V d, Cu s, Cu d, As p, Ta d.
-8.0: 0.49 0.25 0.00 0.01 0.02 0.08 0.00
-7.8: 0.35 0.18 0.00 0.01 0.02 0.06 0.00
-7.6: 0.21 0.11 0.00 0.02 0.01 0.01 0.01
-7.4: 0.38 0.19 0.01 0.03 0.02 0.01 0.02
-7.2: 0.45 0.23 0.01 0.03 0.03 0.01 0.01
-7.0: 0.54 0.28 0.01 0.03 0.04 0.01 0.02
-6.8: 0.59 0.31 0.02 0.02 0.04 0.01 0.01
-6.6: 0.62 0.34 0.02 0.02 0.05 0.01 0.01
-6.4: 0.66 0.37 0.01 0.02 0.05 0.01 0.01
-6.2: 0.61 0.34 0.01 0.01 0.05 0.01 0.01
-6.0: 0.77 0.44 0.02 0.01 0.07 0.01 0.01
-5.8: 0.75 0.43 0.01 0.01 0.07 0.00 0.01
-5.6: 0.79 0.46 0.01 0.01 0.09 0.00 0.01
-5.4: 0.91 0.54 0.01 0.01 0.11 0.00 0.01
-5.2: 0.94 0.57 0.01 0.01 0.11 0.00 0.00
-5.0: 0.88 0.53 0.00 0.01 0.10 0.00 0.00
-4.8: 0.76 0.47 0.00 0.01 0.09 0.00 0.00
-4.6: 0.76 0.48 0.00 0.01 0.08 0.00 0.00
-4.4: 0.63 0.40 0.00 0.01 0.07 0.00 0.00
-4.2: 0.29 0.18 0.00 0.00 0.04 0.00 0.00
-4.0: 0.14 0.09 0.00 0.00 0.02 0.00 0.00
-3.4: 0.01 0.00 0.00 0.00 0.00 0.00 0.00
-3.2: 0.04 0.00 0.00 0.00 0.02 0.00 0.00
-3.0: 0.30 0.02 0.00 0.02 0.19 0.00 0.00
-2.8: 0.61 0.03 0.00 0.03 0.43 0.00 0.00
-2.6: 0.49 0.02 0.00 0.02 0.38 0.00 0.00
-2.4: 0.95 0.03 0.00 0.02 0.79 0.00 0.00
-2.2: 1.47 0.04 0.00 0.01 1.27 0.00 0.00
-2.0: 1.53 0.05 0.00 0.01 1.35 0.00 0.00
-1.8: 2.18 0.06 0.01 0.01 1.96 0.00 0.00
-1.6: 2.88 0.08 0.01 0.01 2.63 0.00 0.01
-1.4: 2.77 0.10 0.01 0.01 2.52 0.00 0.00
-1.2: 1.58 0.10 0.01 0.01 1.38 0.00 0.00
-1.0: 0.74 0.05 0.01 0.01 0.63 0.00 0.00
-0.8: 0.82 0.07 0.01 0.01 0.68 0.00 0.00
-0.6: 0.75 0.07 0.01 0.01 0.60 0.00 0.00
-0.4: 0.81 0.09 0.01 0.02 0.62 0.00 0.00
-0.2: 0.62 0.09 0.01 0.01 0.47 0.00 0.00
0.0: 0.18 0.03 0.00 0.00 0.14 0.00 0.00
0.6: 0.01 0.00 0.00 0.00 0.01 0.00 0.00
0.8: 0.09 0.01 0.01 0.01 0.03 0.00 0.00
1.0: 0.20 0.03 0.08 0.01 0.03 0.00 0.00
1.2: 0.27 0.04 0.10 0.01 0.05 0.00 0.00
1.4: 0.17 0.03 0.05 0.01 0.03 0.00 0.00
1.6: 0.15 0.03 0.02 0.01 0.03 0.00 0.00
1.8: 0.15 0.03 0.01 0.01 0.03 0.00 0.00
2.0: 0.20 0.04 0.03 0.01 0.04 0.00 0.01
2.2: 0.23 0.04 0.04 0.01 0.04 0.00 0.01
2.4: 0.26 0.05 0.05 0.01 0.04 0.00 0.01
2.6: 0.38 0.07 0.07 0.02 0.05 0.00 0.03
2.8: 0.44 0.09 0.06 0.02 0.05 0.00 0.06
3.0: 0.43 0.09 0.03 0.02 0.04 0.00 0.09
3.2: 0.29 0.07 0.02 0.02 0.03 0.00 0.04
3.4: 0.28 0.06 0.02 0.02 0.03 0.00 0.02
3.6: 0.27 0.06 0.01 0.02 0.03 0.00 0.01
3.8: 0.22 0.04 0.01 0.02 0.02 0.00 0.01
4.0: 0.18 0.04 0.01 0.01 0.02 0.00 0.01
4.2: 0.29 0.06 0.01 0.02 0.03 0.00 0.03
4.4: 0.22 0.04 0.00 0.01 0.02 0.00 0.03
4.6: 0.14 0.03 0.00 0.01 0.01 0.01 0.01
4.8: 0.30 0.05 0.00 0.02 0.02 0.02 0.03
5.0: 0.27 0.04 0.00 0.03 0.01 0.02 0.02
5.2: 0.21 0.03 0.00 0.03 0.01 0.02 0.01
5.4: 0.21 0.03 0.00 0.03 0.01 0.02 0.01
5.6: 0.28 0.05 0.00 0.03 0.01 0.02 0.02
5.8: 0.29 0.05 0.00 0.02 0.01 0.03 0.01
6.0: 0.25 0.04 0.00 0.03 0.01 0.02 0.01
6.2: 0.28 0.05 0.00 0.03 0.01 0.02 0.01
6.4: 0.26 0.04 0.00 0.02 0.01 0.03 0.01
6.6: 0.27 0.04 0.00 0.03 0.01 0.03 0.00
6.8: 0.28 0.05 0.00 0.03 0.01 0.03 0.00
7.0: 0.30 0.05 0.00 0.03 0.01 0.03 0.00
7.2: 0.33 0.05 0.00 0.04 0.01 0.03 0.00
7.4: 0.34 0.06 0.00 0.04 0.02 0.03 0.00
7.6: 0.38 0.06 0.00 0.05 0.02 0.03 0.00
7.8: 0.37 0.06 0.00 0.06 0.02 0.02 0.00
8.0: 0.42 0.07 0.00 0.06 0.02 0.02 0.00
8.2: 0.36 0.06 0.00 0.05 0.02 0.01 0.00

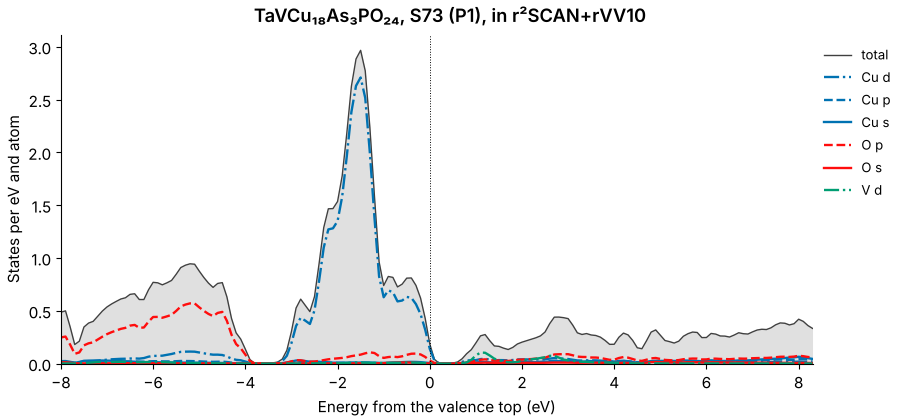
Density of states of S73, smeared by 0.1 eV. The gap on the k-mesh is 0.57 eV. The valence top has most weight on Cu d, and the conduction bottom on Cu d. No bands along a path were calculated for this cell of 48 atoms.

S868, an ordered state, has 48 atoms in the cell that was calculated.
Relaxed:
P3; a 8.571, b 8.571, c 9.008, α 90.0, β 90.0, γ 120.0
Ta 1c 0.667 0.333 0.118
V 1c 0.667 0.333 0.682
Cu 3d 0.241 0.292 0.090
Cu 3d 0.720 0.655 0.932
Cu 3d 0.404 0.269 0.413
Cu 3d 0.565 0.619 0.262
Cu 3d 0.569 0.956 0.752
Cu 3d 0.059 0.279 0.592
As 1b 0.333 0.667 0.993
As 1a 0.000 0.000 0.324
As 1b 0.333 0.667 0.503
P 1a 0.000 0.000 0.833
O 3d 0.487 0.087 0.094
O 3d 0.843 0.056 0.265
O 1c 0.667 0.333 0.874
O 1c 0.667 0.333 0.327
O 3d 0.851 0.814 0.774
O 3d 0.176 0.721 0.931
O 1a 0.000 0.000 0.509
O 1a 0.000 0.000 0.000
O 3d 0.174 0.455 0.442
O 3d 0.486 0.351 0.610
O 1b 0.333 0.667 0.178
O 1b 0.333 0.667 0.688
Ta has 5 O at 1.88–2.20 Å; V has 4 O at 1.73–1.75 Å; Cu has 2 or 3 O at 1.85–2.17 Å; As has 4 O at 1.66–1.73 Å; P has 4 O at 1.51–1.56 Å.
By those neighbours, no two Ta share an anion; no two V share an anion; the Cu polyhedra share corners with one another and form chains; no two As share an anion; no two P share an anion. All the bonds between cations and anions together form a three-dimensional network.
Volume 11.94 Å³/atom. Energy +42.7 meV/atom above DFT's lowest, where the learned potential had +20.6 above its own lowest of these.
On the final k-mesh, 3×3×3, the largest force is 0.012 eV/Å.
The gap is 0.86 eV, and the smallest direct one 0.90 eV.
The valence top lies at k = (0.333, 0.333, 0.000) in the calculated cell's axes, and is 82% Cu d, 12% O p and 4% Cu s. Its inverse masses along x, y and z are 0.21, 0.22 and 0.12 per electron mass.
The conduction bottom lies at k = (0.000, 0.000, 0.000) in the calculated cell's axes, and is 52% Cu d, 16% O s, 11% Cu s, 11% O p and 7% As s. Its inverse masses along x, y and z are 0.99, 0.99 and 1.55 per electron mass.
The relaxation and the bands in r²SCAN+rVV10 took 7405 s on 16 CPU cores (AMD EPYC).
In our DFT code, on that code's own k-mesh, r²SCAN without rVV10 gives a gap of 0.89 eV and the hybrid with 13.7% exact exchange 2.05 eV. That share is 1/ε∞, with ε∞ = 7.33 from r²SCAN's linear response for S39, since this one's own ε∞ wasn't calculated. Adding the shift gives 2.02 eV.

S9, an ordered state, has 48 atoms in the cell that was calculated.
Its relaxation, from the learned potential's structure, with the volume in Å³/atom, the pressure in GPa, the largest force in eV/Å and the energy in meV/atom above the last step's:
12.939 -0.69 0.733 +11.68
12.682 -0.06 0.730 +9.03
12.509 +0.18 0.508 +3.95
12.390 +0.05 0.357 +1.17
12.305 +0.13 0.120 +0.43
12.355 -0.11 0.111 +0.25
12.385 -0.19 0.179 +0.28
12.399 -0.15 0.109 +0.28
12.369 -0.01 0.097 +0.22
12.366 -0.28 0.078 +0.16
12.357 -0.08 0.104 +0.15
12.350 -0.10 0.083 +0.09
12.335 +0.04 0.110 +0.11
12.333 +0.08 0.064 +0.02
12.370 +0.08 0.083 +0.06
12.405 -0.19 0.080 +0.10
12.388 -0.23 0.123 +0.10
12.352 0.00 0.038 0.00
Relaxed:
P1; a 7.993, b 8.345, c 9.421, α 91.1, β 93.7, γ 108.8
Ta 0.594 0.841 0.553
V 0.918 0.478 0.894
Cu 0.389 0.879 0.209
Cu 0.033 0.807 0.142
Cu 0.494 0.288 0.994
Cu 0.472 0.222 0.519
Cu 0.659 0.037 0.042
Cu 0.628 0.641 0.281
Cu 0.709 0.529 0.551
Cu 0.352 0.477 0.438
Cu 0.837 0.952 0.292
Cu 0.828 0.754 0.846
Cu 0.999 0.696 0.397
Cu 0.906 0.274 0.636
Cu 0.063 0.211 0.892
Cu 0.609 0.163 0.782
Cu 0.162 0.596 0.637
Cu 0.175 0.556 0.186
Cu 0.332 0.365 0.722
Cu 0.285 0.966 0.953
As 0.764 0.350 0.280
As 0.066 0.013 0.624
As 0.430 0.691 0.938
P 0.250 0.155 0.225
O 0.394 0.091 0.296
O 0.775 0.172 0.203
O 0.625 0.437 0.191
O 0.923 0.657 0.994
O 0.709 0.335 0.914
O 0.975 0.493 0.297
O 0.269 0.164 0.060
O 0.713 0.323 0.456
O 0.730 0.729 0.654
O 0.100 0.844 0.551
O 0.875 0.050 0.559
O 0.253 0.325 0.284
O 0.068 0.019 0.240
O 0.236 0.190 0.583
O 0.610 0.849 0.352
O 0.060 0.002 0.805
O 0.074 0.409 0.986
O 0.447 0.507 0.876
O 0.270 0.756 0.858
O 0.529 0.017 0.629
O 0.373 0.670 0.552
O 0.631 0.844 0.925
O 0.942 0.495 0.706
O 0.402 0.672 0.119
Ta has 5 O at 1.85–2.36 Å; V has 4 O at 1.72–1.80 Å; Cu has 2 to 4 O at 1.81–2.30 Å (uncounted ones from 2.28); As has 4 O at 1.66–1.74 Å; P has 4 O at 1.51–1.57 Å; V–Cu contacts of 2.67 Å.
By those neighbours, no two Ta share an anion; no two V share an anion; the Cu polyhedra share corners with one another and form isolated groups and chains; no two As share an anion; no two P share an anion. All the bonds between cations and anions together form a three-dimensional network.

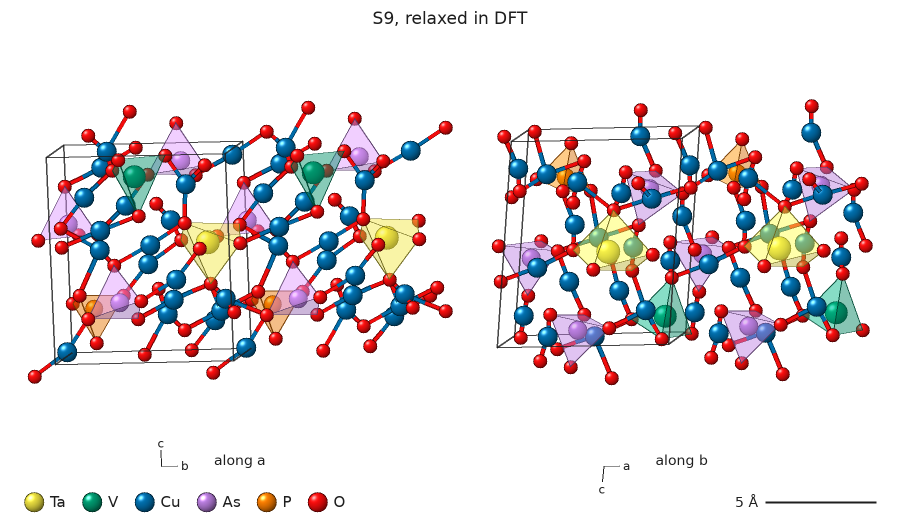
S9, relaxed in DFT, seen along a (left) and along b (right), with its conventional cell outlined. Polyhedra are drawn round Ta, V, As and P.

Volume 12.35 Å³/atom. Energy +4.6 meV/atom above DFT's lowest, where the learned potential had +0.4 above its own lowest of these.
On the final k-mesh, 3×3×3, the largest force is 0.033 eV/Å.
The gap is 1.04 eV, and direct.
The valence top lies at k = (0.000, 0.000, 0.000) in the calculated cell's axes, and is 75% Cu d, 17% O p and 5% Cu s. Its inverse masses along x, y and z are 0.24, 0.15 and 0.08 per electron mass.
The conduction bottom lies at k = (0.000, 0.000, 0.000) in the calculated cell's axes, and is 54% Cu d, 13% O p, 13% O s, 9% Cu s and 5% As s. Its inverse masses along x, y and z are 0.83, 0.87 and 0.86 per electron mass.
The relaxation and the bands in r²SCAN+rVV10 took 11932 s on 16 CPU cores (Intel(R) Xeon(R) Processor).
In our DFT code, on that code's own k-mesh, r²SCAN without rVV10 gives a gap of 1.07 eV and the hybrid with 13.7% exact exchange 2.18 eV. That share is 1/ε∞, with ε∞ = 7.33 from r²SCAN's linear response for S39, since this one's own ε∞ wasn't calculated. Adding the shift gives 2.15 eV.
The density of states per eV and atom, smeared by 0.1 eV, against the energy in eV from the valence top. An orbital's share counts only what lies in the atoms' spheres. Energies with no states are left out. Columns: total, O p, V d, Cu d, As p.
-8.0: 0.50 0.26 0.00 0.03 0.08
-7.8: 0.48 0.24 0.00 0.02 0.09
-7.6: 0.39 0.20 0.00 0.02 0.07
-7.4: 0.33 0.17 0.01 0.02 0.04
-7.2: 0.40 0.21 0.01 0.04 0.01
-7.0: 0.52 0.27 0.01 0.05 0.01
-6.8: 0.38 0.20 0.01 0.03 0.01
-6.6: 0.54 0.29 0.01 0.05 0.01
-6.4: 0.53 0.28 0.01 0.05 0.00
-6.2: 0.61 0.34 0.01 0.06 0.00
-6.0: 0.71 0.40 0.01 0.07 0.00
-5.8: 0.73 0.41 0.01 0.07 0.00
-5.6: 0.71 0.40 0.01 0.08 0.00
-5.4: 0.74 0.42 0.01 0.09 0.00
-5.2: 0.67 0.39 0.01 0.08 0.00
-5.0: 0.72 0.42 0.01 0.10 0.00
-4.8: 0.72 0.43 0.00 0.10 0.00
-4.6: 0.70 0.42 0.00 0.10 0.00
-4.4: 0.64 0.38 0.00 0.09 0.00
-4.2: 0.69 0.41 0.00 0.10 0.00
-4.0: 0.57 0.34 0.00 0.09 0.00
-3.8: 0.47 0.28 0.00 0.07 0.00
-3.6: 0.44 0.26 0.00 0.07 0.00
-3.4: 0.15 0.05 0.00 0.05 0.00
-3.2: 0.21 0.03 0.00 0.10 0.00
-3.0: 0.25 0.02 0.00 0.15 0.00
-2.8: 0.45 0.02 0.00 0.33 0.00
-2.6: 0.78 0.03 0.00 0.61 0.00
-2.4: 0.84 0.03 0.00 0.70 0.00
-2.2: 1.16 0.04 0.00 1.00 0.00
-2.0: 1.73 0.06 0.01 1.52 0.00
-1.8: 2.08 0.08 0.01 1.83 0.00
-1.6: 2.27 0.09 0.01 2.02 0.01
-1.4: 2.35 0.11 0.01 2.09 0.00
-1.2: 1.96 0.12 0.01 1.70 0.00
-1.0: 1.31 0.10 0.01 1.10 0.00
-0.8: 0.80 0.07 0.01 0.65 0.00
-0.6: 0.81 0.08 0.01 0.63 0.00
-0.4: 0.82 0.10 0.01 0.61 0.00
-0.2: 0.60 0.08 0.00 0.44 0.00
0.0: 0.22 0.03 0.00 0.15 0.00
0.2: 0.01 0.00 0.00 0.01 0.00
1.0: 0.01 0.00 0.00 0.00 0.00
1.2: 0.09 0.01 0.01 0.03 0.00
1.4: 0.31 0.04 0.12 0.06 0.00
1.6: 0.28 0.04 0.10 0.05 0.00
1.8: 0.21 0.03 0.03 0.05 0.00
2.0: 0.21 0.03 0.03 0.05 0.00
2.2: 0.26 0.04 0.03 0.06 0.00
2.4: 0.20 0.03 0.03 0.04 0.00
2.6: 0.28 0.04 0.04 0.04 0.00
2.8: 0.34 0.05 0.04 0.04 0.00
3.0: 0.34 0.06 0.04 0.04 0.00
3.2: 0.35 0.07 0.05 0.04 0.00
3.4: 0.29 0.06 0.03 0.03 0.00
3.6: 0.28 0.06 0.03 0.03 0.00
3.8: 0.23 0.05 0.02 0.02 0.00
4.0: 0.19 0.04 0.01 0.02 0.00
4.2: 0.23 0.04 0.00 0.02 0.01
4.4: 0.25 0.04 0.00 0.02 0.01
4.6: 0.27 0.04 0.00 0.02 0.01
4.8: 0.25 0.04 0.00 0.02 0.01
5.0: 0.24 0.04 0.00 0.02 0.01
5.2: 0.26 0.04 0.00 0.02 0.01
5.4: 0.27 0.04 0.00 0.02 0.01
5.6: 0.28 0.04 0.00 0.02 0.01
5.8: 0.27 0.04 0.00 0.02 0.02
6.0: 0.28 0.04 0.00 0.02 0.02
6.2: 0.32 0.05 0.00 0.02 0.03
6.4: 0.35 0.06 0.00 0.02 0.03
6.6: 0.34 0.06 0.00 0.02 0.03
6.8: 0.34 0.06 0.00 0.02 0.03
7.0: 0.35 0.06 0.00 0.02 0.03
7.2: 0.35 0.06 0.00 0.02 0.03
7.4: 0.37 0.07 0.00 0.02 0.03
7.6: 0.35 0.06 0.00 0.02 0.02
7.8: 0.35 0.06 0.00 0.02 0.02
8.0: 0.37 0.06 0.00 0.02 0.02
8.2: 0.33 0.05 0.00 0.02 0.02

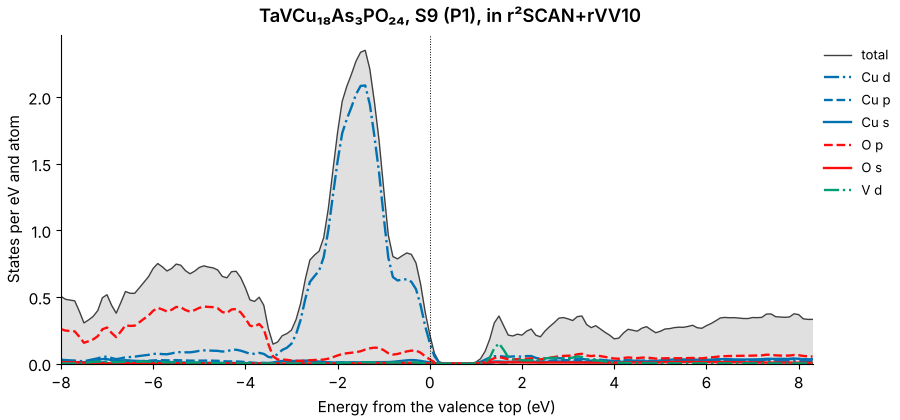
Density of states of S9, smeared by 0.1 eV. The gap on the k-mesh is 1.04 eV. The valence top has most weight on Cu d, and the conduction bottom on Cu d. No bands along a path were calculated for this cell of 48 atoms.
